# The electronic structure of BaSrHgPbO4, state by state

The nominal charges in BaSrHgPbO4 are Ba +2, Sr +2, Hg +2, Pb +2 and O -2. A search with a learned interatomic potential found its low states, of which a few were chosen to stand for the rest. The states were relaxed in DFT (VASP 6.6.1, r²SCAN+rVV10, PAW, a cutoff of 600 eV, no spin-orbit coupling and no U), keeping their symmetry. They were picked by the potential's energies, as the lowest states of the close polymorphs and of some unlike ones, with samples of the orderings, so some low states are left out. The relaxations used a coarser k-mesh than the final energies and bands. A structure is given by its space group, its conventional cell in Å and degrees, and one atom of each site, with its Wyckoff position and fractional coordinates. Wave vectors and meshes refer to the primitive cell that was calculated, which isn't always the one printed. An atom's neighbours are those within 1.2 times the distance of its nearest, with each distance scaled by the two atoms' covalent radii, and any within the sum of those radii.

F1-1, one ordering of polymorph F1, has 8 atoms in the cell that was calculated.
Its relaxation, from the learned potential's structure, with the volume in Å³/atom, the pressure in GPa, the largest force in eV/Å and the energy in meV/atom above the last step's:
19.173 +0.91 0.294 +1.15
19.557 +0.04 0.277 +1.64
19.264 +0.05 0.022 +0.04
19.246 +0.04 0.004 0.00
Relaxed:
Cm; a 13.810, b 3.810, c 6.268, α 90.0, β 111.0, γ 90.0
Ba 2a 0.362 0.000 0.051
Sr 2a 0.127 0.000 0.226
Hg 2a 0.127 0.500 0.713
Pb 2a 0.382 0.500 0.567
O 2a 0.052 0.500 0.378
O 2a 0.206 0.500 0.050
O 2a 0.455 0.500 0.929
O 2a 0.288 0.000 0.584
Ba has 6 O at 2.56–2.87 Å; Sr has 6 O at 2.43–2.63 Å; Hg has 2 O at 1.98–2.00 Å; Pb has 3 O at 2.13–2.33 Å.
By those neighbours, the Ba polyhedra share edges with one another and form chains; the Sr polyhedra share edges with one another and form chains; no two Hg share an anion; the Pb polyhedra share corners with one another and form chains. All the bonds between cations and anions together form a three-dimensional network.

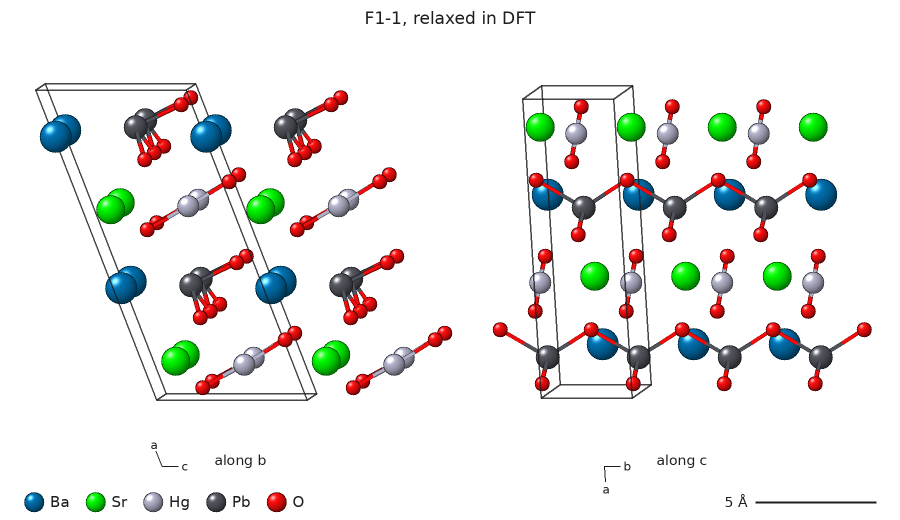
F1-1, relaxed in DFT, seen along b (left) and along c (right), with its conventional cell outlined. The bonds of Ba and Sr are left out.

Volume 19.25 Å³/atom. Energy 0.0 meV/atom above DFT's lowest, where the learned potential had 0.0 above its own lowest of these.
On the final k-mesh, 6×4×4, the largest force is 0.004 eV/Å.
The gap is 2.64 eV, and the smallest direct one 2.78 eV.
The valence top lies at 0.75 of the way from D_2 to A, and is, by the weights at the k-mesh's own edge, 72% O p, 14% Pb s and 5% Pb p. Its inverse masses along x, y and z are 0.23, 0.39 and 0.29 per electron mass.
The conduction bottom lies at Y_2, and is, by the weights at the k-mesh's own edge, 38% O p, 20% Pb p, 20% Hg d, 8% O s and 4% Hg s. Its inverse masses along x, y and z are 0.40, 1.02 and 1.19 per electron mass.
The relaxation and the bands in r²SCAN+rVV10 took 906 s on 16 CPU cores (AMD EPYC).
In our DFT code, on that code's own k-mesh, r²SCAN without rVV10 gives a gap of 2.74 eV and the hybrid with 22.4% exact exchange 4.23 eV. That share is 1/ε∞, with ε∞ = 4.46 from r²SCAN's linear response for this state. Adding the shift gives 4.13 eV.
The bands nearest the valence top, in eV from it:
Γ: -1.94 -1.64 -1.49 -1.14 -1.10 -0.89 -0.70 -0.35 2.96 3.51 5.15 5.47 6.12 6.68 6.71 7.85
C: -1.90 -1.84 -1.46 -1.23 -1.01 -0.96 -0.58 -0.15 3.12 3.71 4.42 5.10 5.71 6.28 7.15 7.51
C_2: -1.90 -1.84 -1.46 -1.23 -1.01 -0.96 -0.58 -0.15 3.12 3.71 4.42 5.10 5.71 6.28 7.15 7.51
Y_2: -1.90 -1.57 -1.47 -1.34 -1.22 -1.17 -0.88 -0.20 2.64 4.42 4.83 5.37 6.34 6.88 7.11 7.35
M_2: -2.10 -2.03 -1.74 -0.96 -0.74 -0.69 -0.60 -0.12 3.22 3.89 4.31 5.15 6.17 6.82 6.88 7.61
D: -1.87 -1.77 -1.45 -1.35 -1.10 -0.90 -0.76 -0.34 3.19 4.04 4.51 4.93 6.05 6.39 6.98 7.13
D_2: -1.87 -1.77 -1.45 -1.35 -1.10 -0.90 -0.76 -0.34 3.19 4.04 4.51 4.93 6.05 6.39 6.98 7.13
A: -2.09 -1.85 -1.48 -1.13 -1.12 -0.70 -0.61 0.00 2.78 3.84 4.99 5.26 6.00 6.61 6.93 6.99
L_2: -1.84 -1.68 -1.51 -1.38 -1.09 -0.90 -0.76 -0.34 3.23 3.86 4.61 5.18 6.00 6.16 6.84 7.11
V_2: -1.96 -1.88 -1.56 -1.27 -0.95 -0.75 -0.66 -0.15 3.03 4.00 4.43 5.10 5.50 6.30 7.08 7.81
0.1 of the way from Γ to C: -1.88 -1.66 -1.47 -1.14 -1.09 -0.90 -0.70 -0.33 3.02 3.52 5.18 5.48 6.09 6.44 6.89 7.84
0.2 of the way from Γ to C: -1.86 -1.70 -1.44 -1.14 -1.06 -0.90 -0.70 -0.28 3.19 3.55 5.23 5.51 5.90 6.31 7.05 7.66
0.3 of the way from Γ to C: -1.87 -1.71 -1.41 -1.18 -1.01 -0.89 -0.71 -0.23 3.41 3.60 5.15 5.55 5.78 6.29 7.17 7.33
0.4 of the way from Γ to C: -1.90 -1.71 -1.40 -1.20 -0.97 -0.88 -0.72 -0.19 3.52 3.79 4.95 5.45 5.99 6.16 6.93 7.30
0.5 of the way from Γ to C: -1.91 -1.71 -1.53 -1.13 -0.94 -0.89 -0.70 -0.17 3.53 4.03 4.78 5.36 5.76 6.28 6.81 7.30
0.6 of the way from Γ to C: -1.93 -1.71 -1.68 -1.07 -0.95 -0.88 -0.66 -0.16 3.48 4.13 4.74 5.24 5.39 6.48 6.82 7.35
0.7 of the way from Γ to C: -1.96 -1.84 -1.65 -1.07 -1.00 -0.83 -0.63 -0.14 3.38 4.08 4.72 5.09 5.30 6.49 6.95 7.43
0.8 of the way from Γ to C: -1.97 -1.89 -1.60 -1.12 -1.02 -0.83 -0.60 -0.13 3.25 3.96 4.58 5.07 5.38 6.42 7.07 7.53
0.9 of the way from Γ to C: -1.93 -1.89 -1.54 -1.18 -1.02 -0.88 -0.58 -0.12 3.14 3.84 4.47 5.07 5.54 6.34 7.14 7.57
0.1 of the way from C_2 to Y_2: -1.87 -1.80 -1.37 -1.26 -1.05 -0.97 -0.61 -0.19 3.17 3.63 4.44 5.16 5.83 6.23 7.08 7.42
0.2 of the way from C_2 to Y_2: -1.83 -1.78 -1.32 -1.24 -1.12 -0.94 -0.65 -0.23 3.19 3.64 4.53 5.22 5.87 6.25 6.91 7.34
0.3 of the way from C_2 to Y_2: -1.80 -1.78 -1.34 -1.19 -1.16 -0.91 -0.70 -0.27 3.15 3.74 4.73 5.29 5.80 6.35 6.67 7.30
0.4 of the way from C_2 to Y_2: -1.81 -1.75 -1.39 -1.21 -1.13 -0.90 -0.76 -0.28 3.08 3.88 5.00 5.36 5.68 6.35 6.60 7.30
0.5 of the way from C_2 to Y_2: -1.84 -1.73 -1.43 -1.23 -1.13 -0.95 -0.77 -0.27 2.99 4.03 5.20 5.48 5.55 6.28 6.75 7.34
0.6 of the way from C_2 to Y_2: -1.87 -1.70 -1.46 -1.24 -1.14 -1.04 -0.79 -0.25 2.90 4.18 5.19 5.42 5.65 6.47 6.92 7.39
0.7 of the way from C_2 to Y_2: -1.87 -1.67 -1.47 -1.23 -1.18 -1.12 -0.81 -0.23 2.81 4.31 5.07 5.37 5.79 6.85 7.05 7.34
0.8 of the way from C_2 to Y_2: -1.86 -1.63 -1.47 -1.25 -1.22 -1.15 -0.85 -0.21 2.72 4.38 4.94 5.36 5.98 6.99 7.20 7.43
0.9 of the way from C_2 to Y_2: -1.88 -1.59 -1.46 -1.31 -1.22 -1.17 -0.87 -0.20 2.66 4.41 4.86 5.36 6.21 6.93 7.14 7.38
0.1 of the way from Y_2 to Γ: -1.90 -1.57 -1.47 -1.34 -1.21 -1.16 -0.88 -0.20 2.65 4.40 4.83 5.35 6.34 6.88 7.09 7.38
0.2 of the way from Y_2 to Γ: -1.90 -1.58 -1.46 -1.33 -1.20 -1.12 -0.88 -0.20 2.67 4.33 4.86 5.32 6.33 6.86 7.06 7.45
0.3 of the way from Y_2 to Γ: -1.91 -1.59 -1.46 -1.31 -1.19 -1.06 -0.88 -0.21 2.70 4.24 4.89 5.30 6.32 6.83 7.01 7.52
0.4 of the way from Y_2 to Γ: -1.92 -1.60 -1.47 -1.28 -1.18 -1.00 -0.88 -0.23 2.74 4.11 4.93 5.29 6.30 6.80 6.96 7.57
0.5 of the way from Y_2 to Γ: -1.93 -1.61 -1.47 -1.25 -1.16 -0.94 -0.88 -0.24 2.79 3.97 4.98 5.31 6.28 6.77 6.89 7.60
0.6 of the way from Y_2 to Γ: -1.93 -1.62 -1.47 -1.21 -1.14 -0.88 -0.87 -0.27 2.83 3.83 5.03 5.34 6.24 6.74 6.83 7.64
0.7 of the way from Y_2 to Γ: -1.93 -1.63 -1.48 -1.18 -1.13 -0.89 -0.81 -0.29 2.88 3.70 5.08 5.39 6.20 6.72 6.78 7.68
0.8 of the way from Y_2 to Γ: -1.94 -1.64 -1.48 -1.16 -1.11 -0.89 -0.75 -0.32 2.92 3.60 5.12 5.43 6.16 6.70 6.74 7.75
0.9 of the way from Y_2 to Γ: -1.94 -1.64 -1.49 -1.14 -1.11 -0.89 -0.71 -0.34 2.95 3.54 5.14 5.46 6.13 6.69 6.72 7.82
0.1 of the way from Γ to M_2: -1.95 -1.66 -1.48 -1.14 -1.09 -0.89 -0.70 -0.34 2.96 3.52 5.13 5.46 6.14 6.69 6.71 7.83
0.2 of the way from Γ to M_2: -1.97 -1.70 -1.46 -1.13 -1.06 -0.87 -0.70 -0.31 2.97 3.55 5.08 5.42 6.17 6.71 6.71 7.77
0.3 of the way from Γ to M_2: -1.98 -1.75 -1.44 -1.13 -1.02 -0.85 -0.69 -0.27 2.98 3.60 4.99 5.37 6.21 6.72 6.74 7.73
0.4 of the way from Γ to M_2: -2.01 -1.81 -1.43 -1.12 -0.99 -0.81 -0.69 -0.21 2.99 3.66 4.88 5.32 6.22 6.73 6.78 7.70
0.5 of the way from Γ to M_2: -2.03 -1.87 -1.46 -1.07 -0.98 -0.76 -0.69 -0.16 3.02 3.72 4.76 5.28 6.19 6.77 6.81 7.68
0.6 of the way from Γ to M_2: -2.05 -1.92 -1.53 -0.99 -0.97 -0.71 -0.69 -0.13 3.06 3.78 4.64 5.24 6.16 6.81 6.84 7.65
0.7 of the way from Γ to M_2: -2.07 -1.96 -1.60 -0.96 -0.90 -0.69 -0.66 -0.11 3.11 3.83 4.52 5.20 6.15 6.83 6.86 7.63
0.8 of the way from Γ to M_2: -2.09 -2.00 -1.68 -0.96 -0.82 -0.69 -0.63 -0.11 3.16 3.86 4.42 5.17 6.15 6.84 6.87 7.61
0.9 of the way from Γ to M_2: -2.10 -2.02 -1.73 -0.96 -0.76 -0.69 -0.60 -0.12 3.20 3.88 4.34 5.16 6.16 6.83 6.88 7.61
0.1 of the way from M_2 to D: -2.07 -2.02 -1.72 -0.98 -0.72 -0.69 -0.62 -0.11 3.25 3.91 4.33 5.17 6.15 6.75 6.83 7.64
0.2 of the way from M_2 to D: -2.02 -2.01 -1.65 -1.04 -0.72 -0.71 -0.66 -0.09 3.31 3.97 4.39 5.25 6.07 6.47 6.86 7.57
0.3 of the way from M_2 to D: -2.00 -1.96 -1.56 -1.08 -0.81 -0.73 -0.65 -0.07 3.38 4.09 4.47 5.38 5.87 6.19 6.90 7.37
0.4 of the way from M_2 to D: -1.98 -1.93 -1.47 -1.09 -0.93 -0.76 -0.66 -0.06 3.40 4.23 4.59 5.51 5.58 6.00 6.89 7.20
0.5 of the way from M_2 to D: -1.95 -1.92 -1.40 -1.09 -1.05 -0.80 -0.68 -0.07 3.40 4.30 4.76 5.24 5.61 5.99 6.75 7.23
0.6 of the way from M_2 to D: -1.93 -1.92 -1.36 -1.18 -1.05 -0.82 -0.71 -0.11 3.37 4.24 4.87 5.05 5.60 6.11 6.67 7.33
0.7 of the way from M_2 to D: -1.93 -1.91 -1.37 -1.26 -1.04 -0.83 -0.73 -0.18 3.33 4.11 4.76 5.02 5.70 6.18 6.76 7.23
0.8 of the way from M_2 to D: -1.92 -1.88 -1.42 -1.31 -1.04 -0.84 -0.75 -0.26 3.28 4.00 4.64 4.98 5.88 6.24 6.88 7.17
0.9 of the way from M_2 to D: -1.90 -1.83 -1.45 -1.33 -1.07 -0.86 -0.75 -0.32 3.23 3.97 4.55 4.94 6.02 6.32 6.95 7.15
0.1 of the way from D_2 to A: -1.85 -1.72 -1.43 -1.39 -1.12 -0.93 -0.76 -0.33 3.19 4.20 4.54 4.97 5.92 6.47 6.97 7.13
0.2 of the way from D_2 to A: -1.85 -1.70 -1.46 -1.39 -1.10 -0.96 -0.74 -0.29 3.21 4.41 4.64 5.05 5.67 6.56 6.92 7.10
0.3 of the way from D_2 to A: -1.87 -1.71 -1.51 -1.35 -1.05 -0.99 -0.71 -0.23 3.24 4.61 4.82 5.13 5.41 6.61 6.80 7.01
0.4 of the way from D_2 to A: -1.87 -1.74 -1.51 -1.32 -1.02 -0.98 -0.68 -0.16 3.26 4.76 4.95 5.07 5.49 6.52 6.63 6.98
0.5 of the way from D_2 to A: -1.88 -1.77 -1.46 -1.31 -1.05 -0.91 -0.65 -0.09 3.25 4.54 5.05 5.29 5.74 6.28 6.48 6.99
0.6 of the way from D_2 to A: -1.90 -1.81 -1.38 -1.31 -1.08 -0.84 -0.63 -0.04 3.18 4.27 5.12 5.58 5.84 6.17 6.38 6.96
0.7 of the way from D_2 to A: -1.91 -1.87 -1.38 -1.25 -1.11 -0.77 -0.63 0.00 3.06 4.08 5.10 5.62 5.93 6.20 6.57 6.91
0.8 of the way from D_2 to A: -1.95 -1.89 -1.43 -1.18 -1.12 -0.71 -0.65 0.01 2.92 3.94 5.05 5.42 6.04 6.35 6.78 6.99
0.9 of the way from D_2 to A: -2.02 -1.86 -1.46 -1.14 -1.12 -0.70 -0.63 0.00 2.82 3.87 5.00 5.30 6.01 6.57 6.83 7.05
0.1 of the way from A to Γ: -2.08 -1.85 -1.47 -1.12 -1.12 -0.71 -0.62 0.00 2.78 3.83 4.98 5.26 6.01 6.62 6.95 6.98
0.2 of the way from A to Γ: -2.07 -1.84 -1.45 -1.12 -1.10 -0.73 -0.64 -0.01 2.80 3.78 4.98 5.27 6.05 6.63 6.96 6.98
0.3 of the way from A to Γ: -2.06 -1.82 -1.42 -1.12 -1.06 -0.76 -0.66 -0.03 2.82 3.72 4.98 5.28 6.11 6.64 6.93 7.05
0.4 of the way from A to Γ: -2.04 -1.80 -1.39 -1.11 -1.03 -0.80 -0.69 -0.06 2.85 3.64 4.99 5.29 6.17 6.66 6.89 7.14
0.5 of the way from A to Γ: -2.01 -1.77 -1.38 -1.11 -1.00 -0.82 -0.73 -0.10 2.89 3.57 5.02 5.30 6.22 6.67 6.84 7.25
0.6 of the way from A to Γ: -1.99 -1.74 -1.37 -1.11 -1.02 -0.81 -0.78 -0.16 2.92 3.52 5.06 5.32 6.24 6.69 6.79 7.39
0.7 of the way from A to Γ: -1.97 -1.71 -1.39 -1.11 -1.06 -0.82 -0.78 -0.22 2.95 3.49 5.09 5.36 6.22 6.70 6.75 7.55
0.8 of the way from A to Γ: -1.96 -1.67 -1.42 -1.11 -1.11 -0.85 -0.74 -0.28 2.96 3.49 5.13 5.41 6.19 6.70 6.71 7.70
0.9 of the way from A to Γ: -1.95 -1.65 -1.47 -1.13 -1.10 -0.88 -0.71 -0.33 2.96 3.50 5.15 5.45 6.14 6.69 6.71 7.81
0.1 of the way from L_2 to Γ: -1.86 -1.69 -1.54 -1.33 -1.07 -0.89 -0.78 -0.31 3.25 3.92 4.64 5.19 5.86 6.21 6.86 7.10
0.2 of the way from L_2 to Γ: -1.92 -1.73 -1.56 -1.24 -1.04 -0.87 -0.79 -0.23 3.30 4.06 4.74 5.17 5.65 6.24 6.86 7.09
0.3 of the way from L_2 to Γ: -1.97 -1.78 -1.55 -1.18 -1.03 -0.84 -0.77 -0.17 3.38 4.22 4.83 5.09 5.61 6.28 6.74 7.11
0.4 of the way from L_2 to Γ: -1.97 -1.79 -1.52 -1.15 -1.02 -0.82 -0.72 -0.13 3.47 4.24 4.82 5.14 5.75 6.38 6.56 7.16
0.5 of the way from L_2 to Γ: -1.99 -1.75 -1.47 -1.14 -1.01 -0.80 -0.71 -0.12 3.52 4.02 4.90 5.27 5.88 6.31 6.66 7.21
0.6 of the way from L_2 to Γ: -1.99 -1.72 -1.40 -1.17 -0.99 -0.81 -0.74 -0.13 3.54 3.72 5.04 5.39 5.86 6.27 6.95 7.28
0.7 of the way from L_2 to Γ: -1.96 -1.71 -1.36 -1.20 -0.96 -0.87 -0.72 -0.18 3.42 3.54 5.15 5.47 5.82 6.30 7.18 7.31
0.8 of the way from L_2 to Γ: -1.91 -1.71 -1.40 -1.17 -0.99 -0.91 -0.70 -0.25 3.18 3.53 5.19 5.45 5.99 6.32 7.05 7.62
0.9 of the way from L_2 to Γ: -1.90 -1.67 -1.46 -1.15 -1.07 -0.89 -0.70 -0.32 3.02 3.52 5.17 5.46 6.11 6.46 6.89 7.83
0.1 of the way from Γ to V_2: -1.89 -1.66 -1.47 -1.14 -1.09 -0.90 -0.70 -0.33 3.01 3.52 5.18 5.47 6.10 6.46 6.88 7.84
0.2 of the way from Γ to V_2: -1.86 -1.69 -1.44 -1.14 -1.07 -0.90 -0.71 -0.29 3.14 3.57 5.22 5.49 5.94 6.34 7.03 7.68
0.3 of the way from Γ to V_2: -1.86 -1.71 -1.41 -1.18 -1.03 -0.89 -0.72 -0.24 3.30 3.66 5.16 5.54 5.76 6.34 7.13 7.38
0.4 of the way from Γ to V_2: -1.88 -1.72 -1.39 -1.22 -0.99 -0.87 -0.74 -0.21 3.41 3.81 5.00 5.49 5.87 6.28 6.91 7.35
0.5 of the way from Γ to V_2: -1.91 -1.72 -1.47 -1.18 -0.96 -0.87 -0.73 -0.19 3.44 3.98 4.83 5.42 5.94 6.09 6.80 7.38
0.6 of the way from Γ to V_2: -1.93 -1.71 -1.59 -1.13 -0.94 -0.89 -0.70 -0.18 3.42 4.08 4.72 5.36 5.58 6.26 6.83 7.44
0.7 of the way from Γ to V_2: -1.94 -1.79 -1.62 -1.13 -0.96 -0.85 -0.67 -0.17 3.33 4.08 4.62 5.23 5.46 6.32 6.93 7.53
0.8 of the way from Γ to V_2: -1.93 -1.88 -1.59 -1.19 -0.96 -0.80 -0.66 -0.15 3.20 4.05 4.51 5.14 5.48 6.31 7.03 7.66
0.9 of the way from Γ to V_2: -1.94 -1.89 -1.57 -1.25 -0.96 -0.77 -0.65 -0.15 3.08 4.01 4.44 5.11 5.49 6.30 7.07 7.77
The density of states per eV and atom, smeared by 0.1 eV, against the energy in eV from the valence top. An orbital's share counts only what lies in the atoms' spheres. Energies with no states are left out. Columns: total, O p, Sr d, Ba d, Ba f, Hg s, Hg p, Hg d, Pb s, Pb p.
-7.2: 0.22 0.03 0.00 0.00 0.00 0.00 0.00 0.05 0.07 0.00
-7.0: 0.89 0.14 0.00 0.00 0.00 0.00 0.00 0.36 0.17 0.00
-6.8: 1.18 0.16 0.00 0.00 0.00 0.00 0.00 0.61 0.15 0.00
-6.6: 1.60 0.11 0.00 0.00 0.00 0.00 0.00 1.13 0.09 0.00
-6.4: 1.17 0.07 0.00 0.00 0.00 0.00 0.00 0.81 0.09 0.00
-6.2: 1.22 0.02 0.00 0.00 0.00 0.00 0.00 1.00 0.04 0.00
-6.0: 1.13 0.01 0.00 0.00 0.00 0.00 0.00 0.97 0.03 0.00
-5.8: 0.10 0.00 0.00 0.00 0.00 0.00 0.00 0.08 0.00 0.00
-4.2: 0.13 0.03 0.00 0.00 0.00 0.03 0.00 0.01 0.00 0.00
-4.0: 0.49 0.10 0.00 0.00 0.00 0.11 0.00 0.04 0.01 0.01
-3.8: 0.23 0.05 0.00 0.00 0.00 0.04 0.00 0.02 0.00 0.01
-3.6: 0.15 0.03 0.00 0.00 0.00 0.03 0.00 0.01 0.00 0.00
-3.4: 0.13 0.03 0.00 0.00 0.00 0.03 0.00 0.01 0.00 0.00
-3.2: 0.14 0.03 0.00 0.00 0.00 0.03 0.00 0.02 0.00 0.00
-3.0: 0.08 0.04 0.00 0.00 0.00 0.00 0.00 0.00 0.00 0.00
-2.8: 0.51 0.27 0.01 0.00 0.00 0.00 0.03 0.00 0.00 0.02
-2.6: 1.00 0.55 0.01 0.00 0.00 0.01 0.06 0.01 0.00 0.04
-2.4: 0.81 0.42 0.01 0.00 0.00 0.01 0.03 0.01 0.00 0.03
-2.2: 0.82 0.45 0.01 0.00 0.00 0.01 0.02 0.01 0.00 0.03
-2.0: 1.40 0.81 0.02 0.01 0.00 0.01 0.03 0.02 0.00 0.06
-1.8: 1.31 0.78 0.02 0.01 0.00 0.01 0.02 0.02 0.00 0.04
-1.6: 0.81 0.48 0.02 0.01 0.00 0.00 0.01 0.02 0.01 0.02
-1.4: 0.99 0.59 0.02 0.01 0.00 0.00 0.00 0.03 0.01 0.02
-1.2: 1.18 0.73 0.02 0.01 0.00 0.00 0.00 0.05 0.00 0.01
-1.0: 1.47 0.94 0.02 0.01 0.00 0.00 0.00 0.06 0.00 0.01
-0.8: 1.40 0.92 0.01 0.00 0.00 0.00 0.00 0.07 0.00 0.01
-0.6: 0.69 0.45 0.00 0.00 0.00 0.00 0.00 0.04 0.00 0.00
-0.4: 0.17 0.09 0.00 0.00 0.00 0.00 0.00 0.00 0.01 0.01
-0.2: 0.77 0.43 0.00 0.00 0.00 0.00 0.00 0.01 0.08 0.04
0.0: 0.32 0.18 0.00 0.00 0.00 0.00 0.00 0.00 0.03 0.02
0.2: 0.01 0.01 0.00 0.00 0.00 0.00 0.00 0.00 0.00 0.00
2.6: 0.03 0.01 0.00 0.00 0.00 0.00 0.00 0.00 0.00 0.00
2.8: 0.10 0.02 0.00 0.00 0.00 0.00 0.00 0.01 0.00 0.01
3.0: 0.28 0.06 0.00 0.00 0.00 0.01 0.02 0.02 0.00 0.03
3.2: 0.47 0.10 0.01 0.01 0.00 0.01 0.04 0.03 0.00 0.03
3.4: 0.34 0.08 0.00 0.00 0.00 0.01 0.02 0.03 0.00 0.02
3.6: 0.17 0.04 0.00 0.00 0.00 0.01 0.01 0.01 0.00 0.01
3.8: 0.27 0.05 0.00 0.01 0.00 0.01 0.01 0.01 0.00 0.03
4.0: 0.43 0.08 0.01 0.01 0.00 0.01 0.03 0.02 0.00 0.05
4.2: 0.32 0.05 0.00 0.01 0.00 0.01 0.02 0.01 0.00 0.04
4.4: 0.19 0.03 0.00 0.01 0.00 0.01 0.01 0.01 0.00 0.02
4.6: 0.27 0.05 0.01 0.01 0.00 0.02 0.02 0.01 0.00 0.02
4.8: 0.42 0.06 0.01 0.02 0.00 0.02 0.03 0.01 0.00 0.03
5.0: 0.50 0.07 0.02 0.04 0.00 0.01 0.02 0.01 0.02 0.03
5.2: 0.63 0.10 0.02 0.05 0.00 0.01 0.02 0.01 0.03 0.05
5.4: 0.55 0.08 0.03 0.04 0.00 0.01 0.02 0.01 0.02 0.04
5.6: 0.47 0.06 0.03 0.03 0.00 0.01 0.02 0.01 0.01 0.04
5.8: 0.47 0.06 0.03 0.03 0.00 0.00 0.02 0.01 0.01 0.05
6.0: 0.24 0.03 0.02 0.01 0.00 0.00 0.01 0.00 0.00 0.02
6.2: 0.54 0.07 0.05 0.03 0.00 0.00 0.04 0.00 0.01 0.03
6.4: 0.53 0.06 0.05 0.03 0.00 0.01 0.04 0.00 0.01 0.04
6.6: 0.36 0.03 0.05 0.03 0.00 0.01 0.02 0.00 0.00 0.02
6.8: 0.68 0.05 0.09 0.07 0.01 0.01 0.03 0.00 0.00 0.05
7.0: 0.73 0.06 0.11 0.06 0.01 0.01 0.03 0.00 0.00 0.04
7.2: 0.55 0.04 0.10 0.05 0.01 0.01 0.02 0.00 0.00 0.02
7.4: 0.54 0.04 0.10 0.04 0.01 0.01 0.02 0.00 0.00 0.03
7.6: 0.47 0.04 0.09 0.04 0.01 0.00 0.02 0.00 0.00 0.02
7.8: 0.61 0.05 0.12 0.06 0.01 0.01 0.02 0.00 0.00 0.03
8.0: 0.69 0.05 0.14 0.07 0.01 0.00 0.03 0.00 0.00 0.03
8.2: 0.57 0.04 0.11 0.06 0.01 0.01 0.02 0.00 0.00 0.02
8.4: 0.63 0.04 0.13 0.07 0.01 0.01 0.02 0.00 0.00 0.02
8.6: 0.52 0.03 0.10 0.06 0.01 0.01 0.02 0.00 0.00 0.02
8.8: 0.75 0.05 0.14 0.09 0.02 0.02 0.04 0.00 0.01 0.02
9.0: 0.74 0.05 0.13 0.09 0.03 0.01 0.03 0.00 0.01 0.03
9.2: 0.61 0.04 0.08 0.09 0.03 0.01 0.02 0.00 0.01 0.02
9.4: 0.60 0.04 0.08 0.08 0.04 0.00 0.03 0.00 0.00 0.03
9.6: 0.44 0.03 0.07 0.05 0.03 0.00 0.03 0.00 0.00 0.02
9.8: 0.59 0.04 0.08 0.08 0.05 0.00 0.04 0.00 0.00 0.02
10.0: 0.76 0.05 0.11 0.09 0.09 0.00 0.04 0.00 0.00 0.03
10.2: 0.95 0.05 0.15 0.08 0.17 0.01 0.04 0.00 0.00 0.04
10.4: 0.73 0.04 0.15 0.04 0.18 0.00 0.03 0.00 0.00 0.02
10.6: 1.04 0.06 0.29 0.05 0.24 0.00 0.02 0.00 0.00 0.02
10.8: 1.19 0.05 0.25 0.04 0.39 0.01 0.02 0.00 0.00 0.02

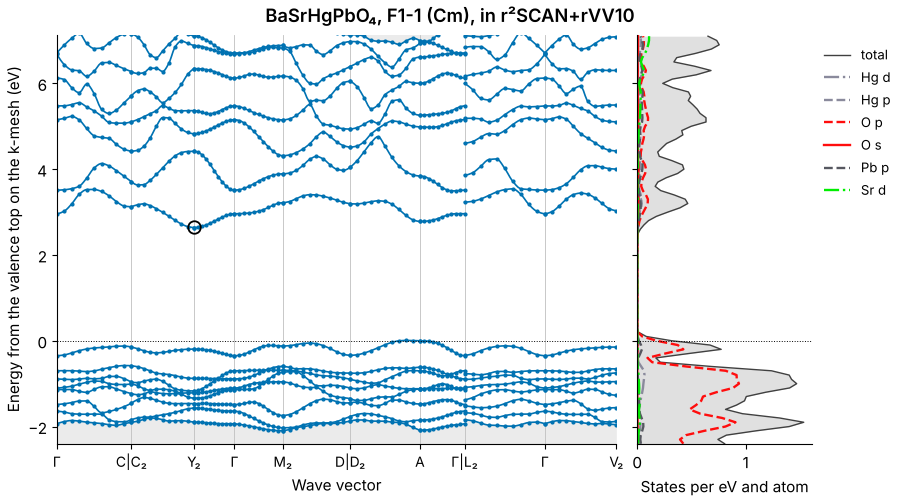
Bands and density of states of F1-1, in its cell of 8 atoms. The gap is 2.64 eV and indirect. The valence top lies between D₂ and A with most weight on O p, and the conduction bottom at Y₂ with most on O p. Dots are calculated levels and lines join them in order of energy; only 16 bands round the valence top were kept, and any others lie in the grey areas. A ring marks the conduction bottom.

F1-20, an ordering of polymorph F1, has 32 atoms in the cell that was calculated.
Relaxed:
P-1; a 7.857, b 8.923, c 9.814, α 66.7, β 81.5, γ 72.3
Ba 1d 0.500 0.000 0.000
Ba 2i 0.203 0.822 0.550
Ba 1g 0.000 0.500 0.500
Sr 2i 0.293 0.672 0.955
Sr 2i 0.254 0.253 0.246
Hg 2i 0.367 0.117 0.613
Hg 2i 0.133 0.390 0.888
Pb 2i 0.452 0.566 0.312
Pb 2i 0.043 0.941 0.182
O 2i 0.597 0.054 0.709
O 2i 0.634 0.654 0.020
O 2i 0.024 0.800 0.808
O 2i 0.197 0.968 0.956
O 2i 0.101 0.560 0.199
O 2i 0.140 0.169 0.511
O 2i 0.530 0.316 0.284
O 2i 0.690 0.492 0.448
Ba has 6 O at 2.54–2.87 Å; Sr has 6 O at 2.45–2.79 Å; Hg has 2 O at 1.98–2.02 Å; Pb has 3 O at 2.24–2.38 Å.
By those neighbours, the Ba polyhedra share corners and edges with one another and form sheets; the Sr polyhedra share corners and edges with one another and form chains; no two Hg share an anion; the Pb polyhedra share edges with one another and form isolated groups. All the bonds between cations and anions together form a three-dimensional network.
Volume 18.81 Å³/atom. Energy +10.4 meV/atom above DFT's lowest, where the learned potential had +16.2 above its own lowest of these.
On the final k-mesh, 3×3×3, the largest force is 0.023 eV/Å.
The gap is 2.39 eV, and the smallest direct one 2.50 eV.
The valence top lies at Z, and is, by the weights at the k-mesh's own edge, 65% O p, 21% Pb s and 8% Pb p. Its inverse masses along x, y and z are -0.13, 0.40 and -0.38 per electron mass.
The conduction bottom lies at U, and is, by the weights at the k-mesh's own edge, 39% O p, 16% Pb p, 14% Hg d, 8% O s and 7% Hg p. Its inverse masses along x, y and z are 1.27, 0.49 and 0.65 per electron mass.
The relaxation and the bands in r²SCAN+rVV10 took 3697 s on 16 CPU cores (AMD EPYC).
In our DFT code, on that code's own k-mesh, r²SCAN without rVV10 gives a gap of 2.43 eV and the hybrid with 22.4% exact exchange 3.84 eV. That share is 1/ε∞, with ε∞ = 4.46 from r²SCAN's linear response for F1-1, since this one's own ε∞ wasn't calculated. Adding the shift gives 3.81 eV.

F1-3, an ordering of polymorph F1, has 32 atoms in the cell that was calculated.
Its relaxation, from the learned potential's structure, with the volume in Å³/atom, the pressure in GPa, the largest force in eV/Å and the energy in meV/atom above the last step's:
19.209 +0.91 0.320 +1.18
19.590 +0.12 0.303 +1.88
19.303 -0.05 0.103 +0.17
19.290 -0.24 0.102 +0.22
19.254 +0.02 0.021 0.00
Relaxed:
P1; a 7.750, b 8.953, c 9.869, α 71.1, β 82.9, γ 72.1
Ba 0.453 0.817 0.502
Ba 0.544 0.206 0.229
Ba 0.201 0.070 0.748
Ba 0.699 0.578 0.246
Sr 0.290 0.454 0.486
Sr 0.960 0.320 0.996
Sr 0.040 0.701 0.736
Sr 0.792 0.956 0.980
Hg 0.423 0.326 0.859
Hg 0.164 0.576 0.114
Hg 0.930 0.815 0.366
Hg 0.672 0.071 0.619
Pb 0.298 0.937 0.128
Pb 0.056 0.188 0.369
Pb 0.807 0.426 0.632
Pb 0.557 0.675 0.883
O 0.660 0.259 0.953
O 0.706 0.880 0.255
O 0.062 0.030 0.002
O 0.229 0.198 0.157
O 0.384 0.518 0.226
O 0.441 0.140 0.516
O 0.828 0.285 0.235
O 0.993 0.432 0.422
O 0.149 0.746 0.481
O 0.185 0.387 0.766
O 0.570 0.514 0.507
O 0.740 0.679 0.677
O 0.899 0.996 0.725
O 0.941 0.633 0.004
O 0.319 0.764 0.757
O 0.490 0.930 0.929
Ba has 6 O at 2.52–2.95 Å; Sr has 6 O at 2.42–2.78 Å; Hg has 2 O at 1.98–2.01 Å; Pb has 3 O at 2.12–2.37 Å.
By those neighbours, the Ba polyhedra share corners and edges with one another and form chains; the Sr polyhedra share corners and edges with one another and form chains; no two Hg share an anion; the Pb polyhedra share corners with one another and form chains. All the bonds between cations and anions together form a three-dimensional network.

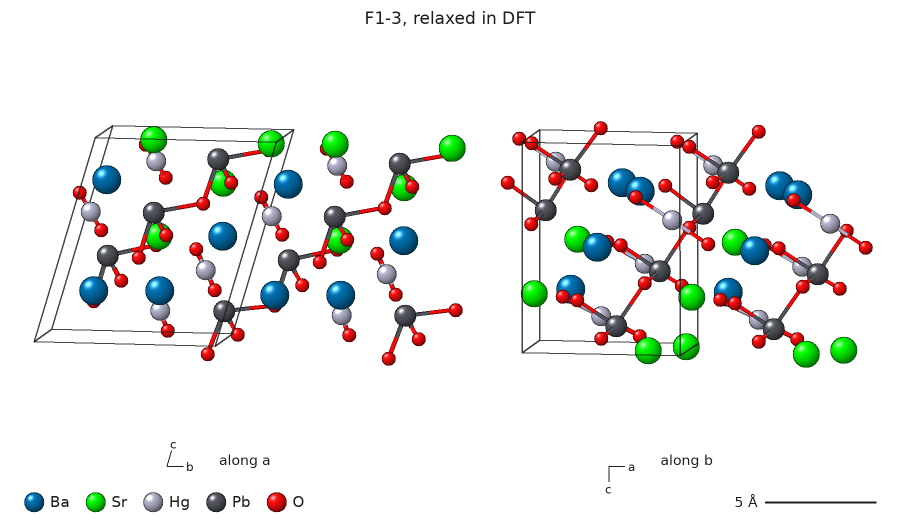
F1-3, relaxed in DFT, seen along a (left) and along b (right), with its conventional cell outlined. The bonds of Ba and Sr are left out.

Volume 19.25 Å³/atom. Energy +6.2 meV/atom above DFT's lowest, where the learned potential had +6.9 above its own lowest of these.
On the final k-mesh, 3×3×3, the largest force is 0.020 eV/Å.
The gap is 2.61 eV, and the smallest direct one 2.67 eV.
The valence top lies at k = (-0.333, 0.000, 0.333) in the calculated cell's axes, and is, by the weights at the k-mesh's own edge, 73% O p, 14% Pb s and 5% Pb p. Its inverse masses along x, y and z are 0.12, 0.14 and 0.33 per electron mass.
The conduction bottom lies at U, and is, by the weights at the k-mesh's own edge, 38% O p, 22% Pb p, 18% Hg d, 7% O s and 4% Hg s. Its inverse masses along x, y and z are 1.27, 0.66 and 0.69 per electron mass.
The relaxation and the bands in r²SCAN+rVV10 took 3144 s on 16 CPU cores (AMD EPYC).
In our DFT code, on that code's own k-mesh, r²SCAN without rVV10 gives a gap of 2.74 eV and the hybrid with 22.4% exact exchange 4.25 eV. That share is 1/ε∞, with ε∞ = 4.46 from r²SCAN's linear response for F1-1, since this one's own ε∞ wasn't calculated. Adding the shift gives 4.11 eV.
The bands nearest the valence top, in eV from it:
Γ: -0.72 -0.70 -0.66 -0.55 -0.35 -0.15 -0.09 -0.03 2.90 3.06 3.34 3.40 3.53 3.99 4.21 4.27
X: -0.74 -0.73 -0.68 -0.64 -0.26 -0.23 -0.10 -0.06 2.81 2.91 3.21 3.23 3.69 3.86 4.04 4.13
Y: -0.72 -0.70 -0.67 -0.55 -0.23 -0.19 -0.13 -0.08 3.18 3.26 3.32 3.34 3.58 3.62 3.82 3.95
Z: -0.73 -0.72 -0.69 -0.57 -0.21 -0.17 -0.13 -0.09 3.15 3.21 3.32 3.38 3.92 3.98 4.14 4.18
R: -0.76 -0.73 -0.71 -0.64 -0.24 -0.19 -0.12 -0.07 2.84 2.90 3.20 3.29 4.07 4.17 4.30 4.37
T: -0.73 -0.70 -0.58 -0.56 -0.32 -0.21 -0.16 -0.08 3.19 3.19 3.43 3.46 3.82 3.85 3.99 4.05
U: -0.76 -0.67 -0.66 -0.62 -0.20 -0.13 -0.09 -0.06 2.61 3.02 3.22 3.27 3.97 4.33 4.39 4.41
V: -0.79 -0.77 -0.73 -0.62 -0.34 -0.26 -0.19 -0.01 2.79 3.05 3.12 3.24 3.79 3.86 4.01 4.08
0.5 of the way from Γ to X: -0.80 -0.69 -0.65 -0.61 -0.23 -0.17 -0.14 -0.06 2.87 3.10 3.17 3.36 3.67 3.82 4.11 4.19
0.5 of the way from Y to Γ: -0.72 -0.69 -0.65 -0.55 -0.27 -0.18 -0.14 -0.04 3.00 3.13 3.31 3.45 3.55 3.83 3.97 4.10
0.5 of the way from Γ to Z: -0.73 -0.69 -0.65 -0.56 -0.27 -0.18 -0.12 -0.05 3.00 3.16 3.35 3.41 3.65 4.05 4.20 4.26
0.5 of the way from R to Γ: -0.78 -0.69 -0.66 -0.59 -0.22 -0.18 -0.13 -0.05 2.80 3.18 3.23 3.33 3.80 3.96 4.19 4.32
0.5 of the way from Γ to T: -0.73 -0.68 -0.65 -0.55 -0.28 -0.21 -0.15 -0.03 3.14 3.26 3.32 3.34 3.60 3.93 4.05 4.14
0.5 of the way from U to Γ: -0.80 -0.70 -0.65 -0.56 -0.25 -0.13 -0.09 -0.04 2.75 3.11 3.23 3.38 3.82 3.95 4.24 4.41
0.5 of the way from Γ to V: -0.74 -0.70 -0.68 -0.62 -0.24 -0.19 -0.13 -0.09 2.86 3.10 3.15 3.40 3.57 3.95 4.10 4.17
The density of states per eV and atom, smeared by 0.1 eV, against the energy in eV from the valence top. An orbital's share counts only what lies in the atoms' spheres. Energies with no states are left out. Columns: total, O p, Sr d, Ba d, Hg s, Hg p, Hg d, Pb s, Pb p.
-7.2: 0.23 0.03 0.00 0.00 0.00 0.00 0.06 0.07 0.00
-7.0: 0.92 0.14 0.00 0.00 0.00 0.00 0.38 0.17 0.00
-6.8: 1.18 0.15 0.00 0.00 0.00 0.00 0.61 0.15 0.00
-6.6: 1.55 0.11 0.00 0.00 0.00 0.00 1.09 0.09 0.00
-6.4: 1.17 0.06 0.00 0.00 0.00 0.00 0.84 0.08 0.00
-6.2: 1.24 0.02 0.00 0.00 0.00 0.00 1.01 0.04 0.00
-6.0: 1.09 0.01 0.00 0.00 0.00 0.00 0.93 0.03 0.00
-5.8: 0.11 0.00 0.00 0.00 0.00 0.00 0.10 0.00 0.00
-4.2: 0.17 0.03 0.00 0.00 0.04 0.00 0.01 0.00 0.00
-4.0: 0.48 0.10 0.00 0.00 0.10 0.00 0.04 0.01 0.01
-3.8: 0.16 0.04 0.00 0.00 0.03 0.00 0.01 0.00 0.00
-3.6: 0.21 0.05 0.00 0.00 0.04 0.00 0.02 0.00 0.01
-3.4: 0.12 0.03 0.00 0.00 0.02 0.00 0.01 0.00 0.00
-3.2: 0.10 0.02 0.00 0.00 0.02 0.00 0.01 0.00 0.00
-3.0: 0.07 0.04 0.00 0.00 0.00 0.00 0.00 0.00 0.00
-2.8: 0.58 0.32 0.01 0.00 0.00 0.04 0.00 0.00 0.02
-2.6: 0.98 0.54 0.01 0.00 0.01 0.06 0.01 0.00 0.04
-2.4: 0.78 0.41 0.01 0.00 0.01 0.03 0.01 0.00 0.03
-2.2: 0.88 0.48 0.01 0.01 0.01 0.02 0.01 0.00 0.04
-2.0: 1.37 0.79 0.02 0.01 0.01 0.03 0.02 0.00 0.05
-1.8: 1.27 0.75 0.02 0.01 0.01 0.02 0.02 0.00 0.04
-1.6: 0.87 0.52 0.02 0.01 0.00 0.01 0.02 0.01 0.02
-1.4: 0.97 0.58 0.02 0.01 0.00 0.00 0.03 0.01 0.02
-1.2: 1.19 0.74 0.02 0.01 0.00 0.00 0.05 0.00 0.01
-1.0: 1.44 0.91 0.02 0.01 0.00 0.00 0.06 0.00 0.01
-0.8: 1.33 0.87 0.01 0.00 0.00 0.00 0.06 0.00 0.01
-0.6: 0.72 0.47 0.00 0.00 0.00 0.00 0.03 0.00 0.00
-0.4: 0.19 0.11 0.00 0.00 0.00 0.00 0.00 0.01 0.01
-0.2: 0.72 0.40 0.00 0.00 0.00 0.00 0.01 0.07 0.04
0.0: 0.38 0.21 0.00 0.00 0.00 0.00 0.01 0.04 0.02
0.2: 0.01 0.01 0.00 0.00 0.00 0.00 0.00 0.00 0.00
2.6: 0.03 0.01 0.00 0.00 0.00 0.00 0.00 0.00 0.00
2.8: 0.15 0.03 0.00 0.00 0.00 0.00 0.01 0.00 0.02
3.0: 0.28 0.06 0.00 0.00 0.01 0.02 0.02 0.00 0.03
3.2: 0.46 0.09 0.01 0.01 0.01 0.04 0.03 0.00 0.03
3.4: 0.31 0.07 0.00 0.00 0.01 0.02 0.03 0.00 0.02
3.6: 0.14 0.03 0.00 0.00 0.01 0.01 0.01 0.00 0.01
3.8: 0.29 0.06 0.00 0.00 0.01 0.01 0.01 0.00 0.03
4.0: 0.39 0.07 0.01 0.01 0.01 0.02 0.01 0.00 0.04
4.2: 0.34 0.05 0.01 0.01 0.01 0.02 0.01 0.00 0.04
4.4: 0.23 0.04 0.00 0.01 0.01 0.01 0.01 0.00 0.02
4.6: 0.28 0.05 0.01 0.01 0.02 0.01 0.01 0.00 0.02
4.8: 0.39 0.06 0.01 0.03 0.01 0.02 0.01 0.00 0.03
5.0: 0.56 0.08 0.02 0.04 0.01 0.02 0.01 0.02 0.04
5.2: 0.69 0.11 0.03 0.04 0.01 0.03 0.01 0.03 0.06
5.4: 0.50 0.08 0.03 0.03 0.01 0.02 0.01 0.02 0.04
5.6: 0.43 0.06 0.03 0.03 0.01 0.02 0.01 0.01 0.04
5.8: 0.42 0.05 0.04 0.03 0.01 0.02 0.00 0.01 0.03
6.0: 0.44 0.05 0.04 0.03 0.00 0.03 0.00 0.01 0.03
6.2: 0.59 0.07 0.06 0.04 0.01 0.04 0.01 0.01 0.04
6.4: 0.43 0.04 0.05 0.03 0.00 0.03 0.00 0.00 0.03
6.6: 0.45 0.04 0.05 0.04 0.00 0.02 0.00 0.00 0.03
6.8: 0.63 0.06 0.08 0.06 0.01 0.03 0.00 0.00 0.04
7.0: 0.66 0.06 0.10 0.06 0.01 0.03 0.00 0.00 0.04
7.2: 0.51 0.04 0.09 0.04 0.01 0.02 0.00 0.00 0.03
7.4: 0.50 0.04 0.09 0.05 0.00 0.02 0.00 0.00 0.02
7.6: 0.59 0.04 0.11 0.05 0.01 0.03 0.00 0.00 0.03

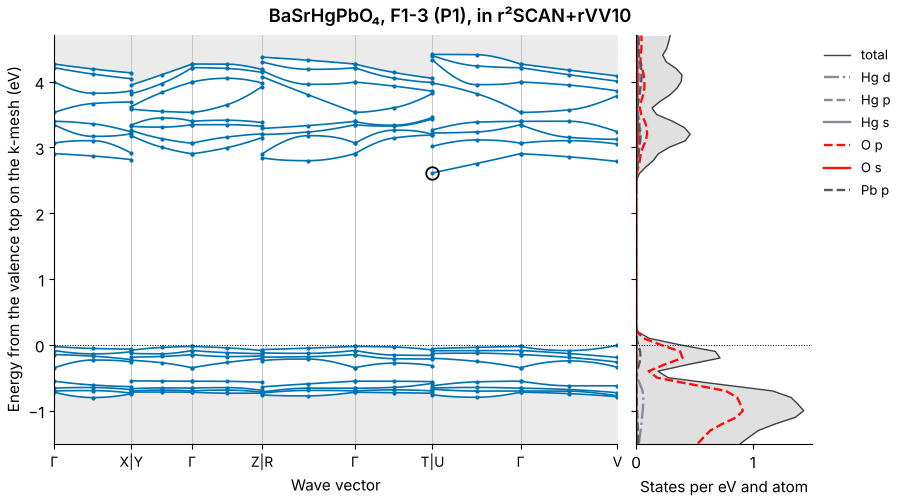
Bands and density of states of F1-3, in its cell of 32 atoms. The gap is 2.61 eV and indirect. The valence top lies at k = (-0.33, 0.00, 0.33) in the calculated cell's axes with most weight on O p, and the conduction bottom at U with most on O p. Dots are calculated levels and lines join them in order of energy; only 16 bands round the valence top were kept, and any others lie in the grey areas. A ring marks the conduction bottom.

F1-5, an ordering of polymorph F1, has 32 atoms in the cell that was calculated.
Relaxed:
P1; a 7.757, b 8.973, c 9.865, α 71.2, β 82.9, γ 72.0
Ba 0.540 0.203 0.233
Ba 0.200 0.070 0.748
Ba 0.956 0.321 0.994
Ba 0.701 0.579 0.244
Sr 0.460 0.813 0.505
Sr 0.293 0.460 0.482
Sr 0.045 0.707 0.728
Sr 0.791 0.951 0.981
Hg 0.426 0.323 0.855
Hg 0.168 0.581 0.111
Hg 0.927 0.819 0.369
Hg 0.669 0.064 0.620
Pb 0.302 0.926 0.134
Pb 0.057 0.183 0.378
Pb 0.806 0.437 0.624
Pb 0.557 0.681 0.873
O 0.655 0.249 0.960
O 0.695 0.876 0.269
O 0.067 0.011 0.008
O 0.230 0.183 0.169
O 0.389 0.518 0.223
O 0.439 0.127 0.517
O 0.824 0.278 0.251
O 0.994 0.439 0.422
O 0.157 0.757 0.471
O 0.195 0.393 0.753
O 0.567 0.529 0.502
O 0.740 0.693 0.664
O 0.896 0.998 0.725
O 0.945 0.641 0.001
O 0.324 0.772 0.743
O 0.491 0.926 0.926
Ba has 6 O at 2.54–2.90 Å; Sr has 6 O at 2.42–2.82 Å; Hg has 2 O at 1.98–2.00 Å; Pb has 3 O at 2.12–2.36 Å.
By those neighbours, the Ba polyhedra share corners and edges with one another and form a three-dimensional network; the Sr polyhedra share corners and edges with one another and form a three-dimensional network; no two Hg share an anion; the Pb polyhedra share corners with one another and form chains. All the bonds between cations and anions together form a three-dimensional network.
Volume 19.31 Å³/atom. Energy +8.2 meV/atom above DFT's lowest, where the learned potential had +8.7 above its own lowest of these.
On the final k-mesh, 3×3×3, the largest force is 0.037 eV/Å.
The gap is 2.62 eV, and the smallest direct one 2.69 eV.
The valence top lies at k = (-0.333, 0.000, 0.333) in the calculated cell's axes, and is, by the weights at the k-mesh's own edge, 73% O p, 14% Pb s and 5% Pb p. Its inverse masses along x, y and z are 0.11, 0.14 and 0.35 per electron mass.
The conduction bottom lies at U, and is, by the weights at the k-mesh's own edge, 38% O p, 22% Pb p, 18% Hg d, 8% O s and 4% Hg s. Its inverse masses along x, y and z are 1.26, 0.68 and 0.70 per electron mass.
The relaxation and the bands in r²SCAN+rVV10 took 5053 s on 16 CPU cores (Intel(R) Xeon(R) Processor).
In our DFT code, on that code's own k-mesh, r²SCAN without rVV10 gives a gap of 2.75 eV and the hybrid with 22.4% exact exchange 4.25 eV. That share is 1/ε∞, with ε∞ = 4.46 from r²SCAN's linear response for F1-1, since this one's own ε∞ wasn't calculated. Adding the shift gives 4.12 eV.

F1-SQS, a special quasirandom structure of polymorph F1, has 32 atoms in the cell that was calculated.
Relaxed:
P1; a 8.208, b 8.430, c 9.869, α 64.8, β 75.7, γ 73.3
Ba 0.095 0.164 0.426
Ba 0.187 0.584 0.089
Ba 0.917 0.837 0.341
Ba 0.710 0.529 0.268
Sr 0.342 0.921 0.171
Sr 0.475 0.773 0.538
Sr 0.254 0.034 0.788
Sr 0.020 0.699 0.719
Hg 0.255 0.485 0.471
Hg 0.851 0.423 0.634
Hg 0.603 0.658 0.894
Hg 0.659 0.062 0.600
Pb 0.430 0.374 0.823
Pb 0.547 0.200 0.231
Pb 0.987 0.260 0.029
Pb 0.773 0.971 0.936
O 0.607 0.386 0.954
O 0.606 0.908 0.260
O 0.091 0.969 0.045
O 0.203 0.241 0.138
O 0.386 0.592 0.262
O 0.428 0.085 0.535
O 0.818 0.196 0.261
O 0.985 0.511 0.352
O 0.184 0.836 0.452
O 0.110 0.368 0.679
O 0.603 0.448 0.594
O 0.755 0.732 0.628
O 0.886 0.027 0.678
O 0.883 0.687 0.989
O 0.305 0.664 0.793
O 0.515 0.912 0.913
Ba has 6 O at 2.54–3.03 Å; Sr has 4 or 6 O at 2.45–2.84 Å; Hg has 2 or 3 O at 2.02–2.51 Å (uncounted ones from 2.57); Pb has 3 O at 2.18–2.52 Å.
By those neighbours, the Ba polyhedra share corners and edges with one another and form sheets; the Sr polyhedra share corners and edges with one another and form a three-dimensional network; the Hg polyhedra share corners with one another and form isolated groups; the Pb polyhedra share corners with one another and form isolated groups. All the bonds between cations and anions together form a three-dimensional network.
Volume 18.30 Å³/atom. Energy +87.9 meV/atom above DFT's lowest, where the learned potential had +95.4 above its own lowest of these.
On the final k-mesh, 3×3×3, the largest force is 0.018 eV/Å.
The gap is 1.93 eV, and the smallest direct one 2.04 eV.
The valence top lies at U, and is, by the weights at the k-mesh's own edge, 76% O p, 11% Hg d and 5% Pb s. Its inverse masses along x, y and z are -0.03, 0.93 and 0.30 per electron mass.
The conduction bottom lies at X, and is, by the weights at the k-mesh's own edge, 37% O p, 20% Hg s, 14% Hg d, 9% O s and 7% Pb p. Its inverse masses along x, y and z are 1.05, 0.77 and 1.01 per electron mass.
The relaxation and the bands in r²SCAN+rVV10 took 4090 s on 16 CPU cores (AMD EPYC).
In our DFT code, on that code's own k-mesh, r²SCAN without rVV10 gives a gap of 2.01 eV and the hybrid with 22.4% exact exchange 3.55 eV. That share is 1/ε∞, with ε∞ = 4.46 from r²SCAN's linear response for F1-1. Adding the shift gives 3.47 eV.

S161, an ordered state, has 16 atoms in the cell that was calculated.
Relaxed:
P21; a 7.408, b 5.401, c 7.814, α 90.0, β 107.0, γ 90.0
Ba 2a 0.166 0.548 0.138
Sr 2a 0.473 0.550 0.642
Hg 2a 0.980 0.547 0.630
Pb 2a 0.333 0.052 0.859
O 2a 0.401 0.656 0.929
O 2a 0.162 0.047 0.183
O 2a 0.140 0.549 0.464
O 2a 0.487 0.051 0.659
Ba has 6 O at 2.59–2.94 Å; Sr has 6 O at 2.45–2.71 Å; Hg has 2 O at 2.00–2.03 Å; Pb has 3 O at 2.20–2.25 Å.
By those neighbours, the Ba polyhedra share corners and edges with one another and form chains; the Sr polyhedra share corners and edges with one another and form chains; no two Hg share an anion; the Pb polyhedra share corners with one another and form chains. All the bonds between cations and anions together form a three-dimensional network.
Volume 18.68 Å³/atom. Energy +9.3 meV/atom above DFT's lowest, where the learned potential had +9.6 above its own lowest of these.
On the final k-mesh, 4×4×3, the largest force is 0.013 eV/Å.
The gap is 3.11 eV, and the smallest direct one 3.31 eV.
The valence top lies at Y_2, and is, by the weights at the k-mesh's own edge, 72% O p, 13% Pb s and 8% Pb p. Its inverse masses along x, y and z are 0.56, 0.40 and 0.33 per electron mass.
The conduction bottom lies at B, and is, by the weights at the k-mesh's own edge, 40% O p, 20% Hg d, 10% Hg s, 10% Pb p and 9% O s. Its inverse masses along x, y and z are 0.76, 0.63 and 1.25 per electron mass.
The relaxation and the bands in r²SCAN+rVV10 took 1880 s on 16 CPU cores (Intel(R) Xeon(R) Processor).
In our DFT code, on that code's own k-mesh, r²SCAN without rVV10 gives a gap of 3.25 eV and the hybrid with 22.4% exact exchange 4.79 eV. That share is 1/ε∞, with ε∞ = 4.46 from r²SCAN's linear response for F1-1, since this one's own ε∞ wasn't calculated. Adding the shift gives 4.65 eV.

S20, an ordered state, has 48 atoms in the cell that was calculated.
Its relaxation, from the learned potential's structure, with the volume in Å³/atom, the pressure in GPa, the largest force in eV/Å and the energy in meV/atom above the last step's:
19.679 +0.93 0.470 +1.19
20.036 +0.28 0.464 +1.76
19.734 +0.01 0.021 0.00
Relaxed:
P1; a 7.449, b 9.468, c 14.306, α 107.4, β 99.4, γ 91.3
Ba 0.759 0.195 0.734
Ba 0.586 0.161 0.457
Ba 0.767 0.186 0.235
Ba 0.593 0.140 0.948
Ba 0.928 0.496 0.124
Ba 0.109 0.517 0.893
Sr 0.923 0.492 0.619
Sr 0.249 0.824 0.788
Sr 0.437 0.848 0.561
Sr 0.256 0.822 0.292
Sr 0.105 0.529 0.402
Sr 0.437 0.854 0.067
Hg 0.428 0.499 0.618
Hg 0.249 0.175 0.723
Hg 0.757 0.817 0.286
Hg 0.601 0.533 0.406
Hg 0.100 0.147 0.952
Hg 0.940 0.859 0.075
Pb 0.770 0.811 0.775
Pb 0.921 0.861 0.573
Pb 0.094 0.140 0.445
Pb 0.261 0.205 0.250
Pb 0.431 0.474 0.105
Pb 0.601 0.543 0.912
O 0.393 0.658 0.389
O 0.720 0.710 0.608
O 0.289 0.006 0.964
O 0.972 0.963 0.741
O 0.229 0.635 0.602
O 0.707 0.003 0.562
O 0.433 0.028 0.738
O 0.980 0.668 0.784
O 0.731 0.982 0.058
O 0.069 0.041 0.277
O 0.631 0.369 0.634
O 0.286 0.305 0.418
O 0.551 0.944 0.265
O 0.051 0.347 0.236
O 0.807 0.406 0.426
O 0.305 0.999 0.461
O 0.064 0.320 0.709
O 0.406 0.377 0.936
O 0.966 0.694 0.306
O 0.625 0.637 0.079
O 0.912 0.289 0.937
O 0.391 0.684 0.894
O 0.145 0.730 0.093
O 0.641 0.332 0.123
Ba has 6 O at 2.50–3.00 Å; Sr has 6 O at 2.42–2.77 Å; Hg has 2 O at 1.98–2.02 Å; Pb has 3 O at 2.11–2.28 Å.
By those neighbours, the Ba polyhedra share corners and edges with one another and form sheets; the Sr polyhedra share corners and edges with one another and form sheets; no two Hg share an anion; the Pb polyhedra share edges with one another and form isolated groups. All the bonds between cations and anions together form a three-dimensional network.

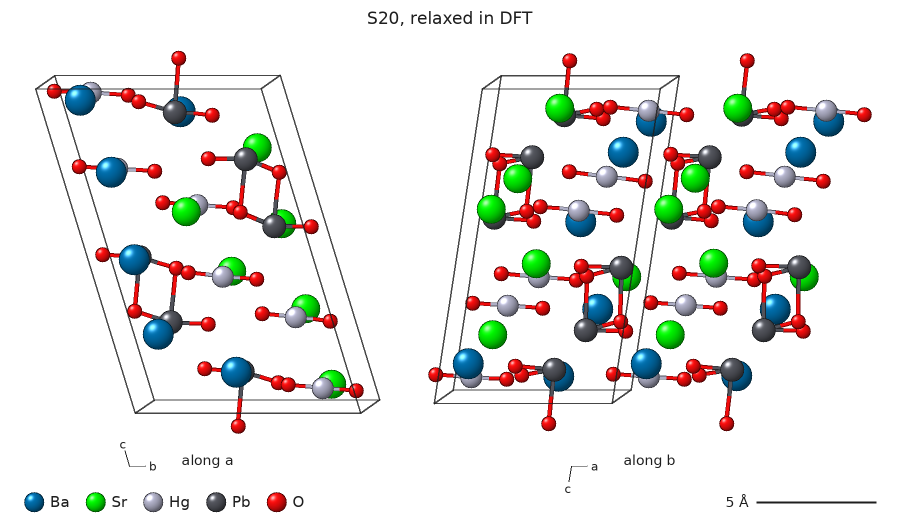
S20, relaxed in DFT, seen along a (left) and along b (right), with its conventional cell outlined. The bonds of Ba and Sr are left out.

Volume 19.73 Å³/atom. Energy +6.9 meV/atom above DFT's lowest, where the learned potential had +3.9 above its own lowest of these.
On the final k-mesh, 3×3×2, the largest force is 0.023 eV/Å.
The gap is 2.67 eV, and the smallest direct one 2.73 eV.
The valence top lies at k = (0.333, 0.333, 0.000) in the calculated cell's axes, and is, by the weights at the k-mesh's own edge, 68% O p, 15% Pb s and 10% Pb p. Its inverse masses along x, y and z are 0.18, 0.09 and 0.37 per electron mass.
The conduction bottom lies at k = (0.000, 0.000, 0.500) in the calculated cell's axes, and is, by the weights at the k-mesh's own edge, 30% O p, 29% Pb p, 12% Hg d, 8% Hg p and 6% O s. Its inverse masses along x, y and z are 0.60, 0.56 and 0.23 per electron mass.
The relaxation and the bands in r²SCAN+rVV10 took 10976 s on 16 CPU cores (Intel(R) Xeon(R) Processor).
In our DFT code, on that code's own k-mesh, r²SCAN without rVV10 gives a gap of 2.71 eV and the hybrid with 22.4% exact exchange 4.09 eV. That share is 1/ε∞, with ε∞ = 4.46 from r²SCAN's linear response for F1-1, since this one's own ε∞ wasn't calculated. Adding the shift gives 4.05 eV.
The density of states per eV and atom, smeared by 0.1 eV, against the energy in eV from the valence top. An orbital's share counts only what lies in the atoms' spheres. Energies with no states are left out. Columns: total, O p, Sr d, Ba d, Hg s, Hg d, Pb s.
-7.4: 0.01 0.00 0.00 0.00 0.00 0.00 0.00
-7.2: 0.19 0.03 0.00 0.00 0.00 0.01 0.09
-7.0: 0.35 0.05 0.00 0.00 0.00 0.03 0.15
-6.8: 0.32 0.06 0.00 0.00 0.00 0.13 0.06
-6.6: 0.91 0.16 0.00 0.00 0.00 0.47 0.09
-6.4: 1.19 0.12 0.00 0.00 0.00 0.71 0.12
-6.2: 1.71 0.10 0.00 0.00 0.00 1.28 0.05
-6.0: 0.76 0.02 0.00 0.00 0.00 0.63 0.01
-5.8: 1.25 0.01 0.00 0.00 0.00 1.06 0.03
-5.6: 0.77 0.01 0.00 0.00 0.00 0.65 0.03
-5.4: 0.04 0.00 0.00 0.00 0.00 0.03 0.00
-4.4: 0.01 0.00 0.00 0.00 0.00 0.00 0.00
-4.2: 0.09 0.02 0.00 0.00 0.02 0.01 0.00
-4.0: 0.27 0.06 0.00 0.00 0.05 0.02 0.00
-3.8: 0.27 0.06 0.00 0.00 0.05 0.02 0.00
-3.6: 0.18 0.04 0.00 0.00 0.03 0.02 0.00
-3.4: 0.21 0.06 0.00 0.00 0.03 0.02 0.00
-3.2: 0.17 0.05 0.00 0.00 0.03 0.02 0.00
-3.0: 0.08 0.03 0.00 0.00 0.01 0.01 0.00
-2.8: 0.30 0.14 0.00 0.00 0.01 0.00 0.00
-2.6: 0.72 0.36 0.01 0.00 0.01 0.01 0.00
-2.4: 0.82 0.44 0.01 0.00 0.01 0.01 0.00
-2.2: 0.91 0.50 0.01 0.00 0.01 0.01 0.00
-2.0: 0.99 0.54 0.01 0.01 0.02 0.02 0.00
-1.8: 1.08 0.62 0.02 0.01 0.01 0.02 0.00
-1.6: 1.08 0.64 0.02 0.01 0.01 0.01 0.00
-1.4: 1.15 0.69 0.02 0.01 0.00 0.02 0.01
-1.2: 1.02 0.62 0.02 0.01 0.00 0.02 0.01
-1.0: 1.20 0.74 0.02 0.01 0.00 0.05 0.01
-0.8: 1.40 0.88 0.02 0.01 0.00 0.07 0.01
-0.6: 1.52 0.98 0.01 0.00 0.00 0.08 0.01
-0.4: 0.85 0.55 0.00 0.00 0.00 0.04 0.01
-0.2: 0.32 0.18 0.00 0.00 0.00 0.00 0.02
0.0: 0.37 0.19 0.00 0.00 0.00 0.00 0.03
0.2: 0.02 0.01 0.00 0.00 0.00 0.00 0.00
2.6: 0.03 0.00 0.00 0.00 0.00 0.00 0.00
2.8: 0.24 0.04 0.00 0.00 0.00 0.01 0.00
3.0: 0.26 0.05 0.00 0.00 0.00 0.02 0.00
3.2: 0.14 0.03 0.00 0.00 0.00 0.01 0.00
3.4: 0.18 0.04 0.00 0.00 0.01 0.02 0.00
3.6: 0.23 0.05 0.00 0.00 0.01 0.02 0.00
3.8: 0.35 0.08 0.01 0.00 0.02 0.03 0.01
4.0: 0.31 0.06 0.01 0.01 0.01 0.02 0.00
4.2: 0.36 0.07 0.01 0.01 0.01 0.01 0.01
4.4: 0.35 0.06 0.01 0.01 0.02 0.01 0.01
4.6: 0.36 0.06 0.01 0.01 0.01 0.01 0.01
4.8: 0.38 0.05 0.01 0.02 0.01 0.01 0.01
5.0: 0.40 0.05 0.02 0.03 0.01 0.01 0.01
5.2: 0.55 0.07 0.03 0.04 0.01 0.01 0.02
5.4: 0.55 0.07 0.03 0.04 0.01 0.01 0.02
5.6: 0.49 0.07 0.03 0.03 0.01 0.01 0.02
5.8: 0.47 0.06 0.04 0.03 0.01 0.01 0.02
6.0: 0.46 0.06 0.04 0.03 0.01 0.00 0.02
6.2: 0.45 0.05 0.04 0.03 0.01 0.00 0.01
6.4: 0.40 0.04 0.04 0.03 0.01 0.00 0.01
6.6: 0.41 0.04 0.05 0.03 0.01 0.00 0.00
6.8: 0.48 0.04 0.07 0.04 0.01 0.00 0.00
7.0: 0.49 0.04 0.07 0.04 0.01 0.00 0.00
7.2: 0.54 0.04 0.09 0.05 0.01 0.00 0.00
7.4: 0.56 0.04 0.09 0.05 0.01 0.00 0.00
7.6: 0.59 0.05 0.09 0.06 0.01 0.00 0.00

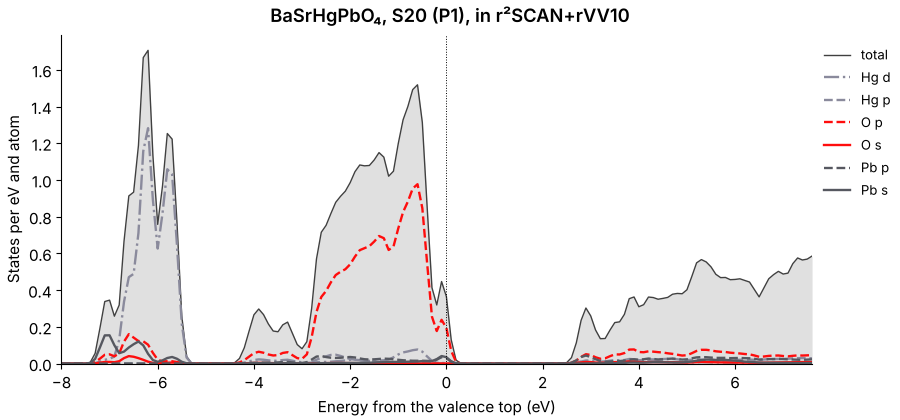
Density of states of S20, smeared by 0.1 eV. The gap on the k-mesh is 2.67 eV. The valence top has most weight on O p, and the conduction bottom on O p. No bands along a path were calculated for this cell of 48 atoms.

S21, an ordered state, has 32 atoms in the cell that was calculated.
Its relaxation, from the learned potential's structure, with the volume in Å³/atom, the pressure in GPa, the largest force in eV/Å and the energy in meV/atom above the last step's:
19.704 +0.93 0.462 +1.11
20.057 +0.27 0.454 +1.58
19.785 +0.01 0.023 0.00
Relaxed:
P1; a 7.710, b 7.748, c 11.168, α 80.2, β 82.7, γ 75.2
Ba 0.841 0.684 0.401
Ba 0.662 0.815 0.104
Ba 0.329 0.693 0.905
Ba 0.341 0.188 0.896
Sr 0.169 0.813 0.584
Sr 0.162 0.312 0.591
Sr 0.828 0.188 0.415
Sr 0.674 0.310 0.091
Hg 0.578 0.445 0.643
Hg 0.917 0.062 0.844
Hg 0.079 0.959 0.152
Hg 0.420 0.541 0.355
Pb 0.590 0.935 0.640
Pb 0.913 0.561 0.865
Pb 0.093 0.429 0.143
Pb 0.410 0.065 0.363
O 0.999 0.309 0.999
O 0.174 0.591 0.441
O 0.497 0.188 0.509
O 0.325 0.909 0.067
O 0.652 0.601 0.956
O 0.829 0.012 0.236
O 0.852 0.896 0.549
O 0.670 0.487 0.271
O 0.495 0.812 0.498
O 0.678 0.099 0.938
O 0.000 0.683 0.011
O 0.832 0.399 0.567
O 0.146 0.109 0.450
O 0.323 0.491 0.719
O 0.357 0.388 0.053
O 0.162 0.022 0.752
Ba has 6 O at 2.52–2.91 Å; Sr has 6 O at 2.43–2.75 Å; Hg has 2 O at 1.98–2.01 Å; Pb has 3 O at 2.11–2.27 Å.
By those neighbours, the Ba polyhedra share corners and edges with one another and form sheets; the Sr polyhedra share corners and edges with one another and form sheets; no two Hg share an anion; the Pb polyhedra share edges with one another and form isolated groups. All the bonds between cations and anions together form a three-dimensional network.

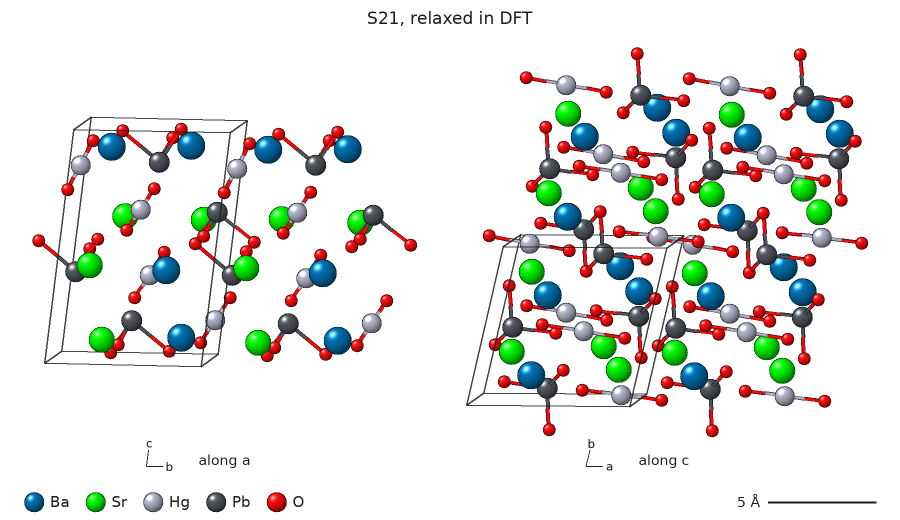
S21, relaxed in DFT, seen along a (left) and along c (right), with its conventional cell outlined. The bonds of Ba and Sr are left out.

Volume 19.78 Å³/atom. Energy +7.2 meV/atom above DFT's lowest, where the learned potential had +3.9 above its own lowest of these.
On the final k-mesh, 3×3×2, the largest force is 0.026 eV/Å.
The gap is 2.69 eV, and the smallest direct one 2.75 eV.
The valence top lies at U, and is, by the weights at the k-mesh's own edge, 69% O p, 13% Pb s and 12% Pb p. Its inverse masses along x, y and z are 0.32, 0.27 and 0.41 per electron mass.
The conduction bottom lies at 0.5 of the way from Y to Γ, and is, by the weights at the k-mesh's own edge, 46% Pb p, 18% O p, 16% Hg p and 5% O s. Its inverse masses along x, y and z are 0.40, 0.62 and 0.33 per electron mass.
The relaxation and the bands in r²SCAN+rVV10 took 3565 s on 16 CPU cores (AMD EPYC).
In our DFT code, on that code's own k-mesh, r²SCAN without rVV10 gives a gap of 2.77 eV and the hybrid with 22.4% exact exchange 4.12 eV. That share is 1/ε∞, with ε∞ = 4.46 from r²SCAN's linear response for F1-1, since this one's own ε∞ wasn't calculated. Adding the shift gives 4.05 eV.
The bands nearest the valence top, in eV from it:
Γ: -0.60 -0.57 -0.53 -0.47 -0.41 -0.36 -0.14 -0.07 2.72 2.85 3.44 3.68 3.80 3.92 3.99 4.24
X: -0.62 -0.56 -0.56 -0.49 -0.43 -0.40 -0.09 -0.08 2.79 2.82 3.53 3.61 3.73 3.78 4.09 4.18
Y: -0.64 -0.59 -0.58 -0.55 -0.47 -0.46 -0.12 -0.07 2.77 2.79 3.27 3.30 3.86 3.87 4.16 4.25
Z: -0.58 -0.57 -0.53 -0.47 -0.46 -0.44 -0.06 -0.04 2.98 3.08 3.78 3.88 4.20 4.25 4.58 4.67
R: -0.65 -0.62 -0.59 -0.56 -0.46 -0.43 -0.12 -0.05 2.92 2.99 3.47 3.53 4.25 4.29 4.58 4.69
T: -0.63 -0.59 -0.56 -0.47 -0.47 -0.38 -0.16 -0.07 2.87 3.11 3.26 3.71 4.19 4.50 4.66 4.75
U: -0.58 -0.56 -0.49 -0.47 -0.44 -0.44 -0.07 0.02 3.00 3.23 3.54 4.00 4.24 4.36 4.40 4.54
V: -0.62 -0.59 -0.54 -0.50 -0.45 -0.30 -0.18 -0.01 2.77 2.80 3.18 3.41 3.70 3.98 4.10 4.21
0.5 of the way from Γ to X: -0.61 -0.56 -0.54 -0.48 -0.44 -0.37 -0.13 -0.06 2.75 2.84 3.47 3.67 3.74 3.85 4.01 4.33
0.5 of the way from Y to Γ: -0.66 -0.60 -0.55 -0.50 -0.41 -0.39 -0.11 -0.08 2.71 2.85 3.43 3.64 3.73 3.87 4.04 4.17
0.5 of the way from Γ to Z: -0.59 -0.56 -0.51 -0.50 -0.43 -0.37 -0.10 -0.06 2.80 3.06 3.68 3.81 3.92 3.97 4.20 4.30
0.5 of the way from R to Γ: -0.62 -0.61 -0.56 -0.54 -0.45 -0.39 -0.14 -0.03 2.74 3.04 3.51 3.62 3.83 4.05 4.12 4.47
0.5 of the way from Γ to T: -0.63 -0.57 -0.55 -0.51 -0.45 -0.41 -0.14 -0.08 2.74 3.02 3.54 3.70 3.88 4.03 4.20 4.33
0.5 of the way from U to Γ: -0.59 -0.57 -0.53 -0.49 -0.44 -0.39 -0.06 -0.04 2.84 3.07 3.68 3.71 3.89 4.07 4.19 4.21
0.5 of the way from Γ to V: -0.66 -0.60 -0.51 -0.48 -0.39 -0.34 -0.17 -0.03 2.71 2.85 3.40 3.67 3.74 3.87 3.98 4.17
The density of states per eV and atom, smeared by 0.1 eV, against the energy in eV from the valence top. An orbital's share counts only what lies in the atoms' spheres. Energies with no states are left out. Columns: total, O p, Sr d, Ba d, Hg s, Hg d, Pb s.
-7.4: 0.02 0.00 0.00 0.00 0.00 0.00 0.01
-7.2: 0.25 0.04 0.00 0.00 0.00 0.01 0.12
-7.0: 0.32 0.05 0.00 0.00 0.00 0.02 0.14
-6.8: 0.31 0.05 0.00 0.00 0.00 0.14 0.05
-6.6: 0.95 0.17 0.00 0.00 0.00 0.49 0.09
-6.4: 1.29 0.12 0.00 0.00 0.00 0.79 0.12
-6.2: 1.69 0.10 0.00 0.00 0.00 1.29 0.04
-6.0: 0.67 0.01 0.00 0.00 0.00 0.55 0.01
-5.8: 1.35 0.01 0.00 0.00 0.00 1.14 0.04
-5.6: 0.64 0.01 0.00 0.00 0.00 0.53 0.02
-5.4: 0.01 0.00 0.00 0.00 0.00 0.01 0.00
-4.4: 0.01 0.00 0.00 0.00 0.00 0.00 0.00
-4.2: 0.12 0.03 0.00 0.00 0.02 0.01 0.00
-4.0: 0.25 0.05 0.00 0.00 0.05 0.02 0.00
-3.8: 0.27 0.06 0.00 0.00 0.05 0.02 0.00
-3.6: 0.19 0.05 0.00 0.00 0.03 0.02 0.00
-3.4: 0.18 0.05 0.00 0.00 0.03 0.02 0.00
-3.2: 0.15 0.04 0.00 0.00 0.03 0.02 0.00
-3.0: 0.13 0.04 0.00 0.00 0.01 0.01 0.00
-2.8: 0.35 0.17 0.00 0.00 0.00 0.00 0.00
-2.6: 0.69 0.35 0.01 0.00 0.01 0.01 0.00
-2.4: 0.79 0.43 0.01 0.00 0.01 0.01 0.00
-2.2: 0.96 0.53 0.01 0.00 0.02 0.02 0.00
-2.0: 1.06 0.58 0.01 0.01 0.02 0.02 0.00
-1.8: 1.02 0.59 0.02 0.01 0.01 0.02 0.00
-1.6: 1.10 0.65 0.02 0.01 0.01 0.02 0.01
-1.4: 1.13 0.68 0.02 0.01 0.00 0.02 0.01
-1.2: 1.04 0.63 0.02 0.01 0.00 0.02 0.01
-1.0: 1.18 0.73 0.02 0.01 0.00 0.05 0.01
-0.8: 1.49 0.94 0.02 0.01 0.00 0.07 0.01
-0.6: 1.45 0.93 0.01 0.00 0.00 0.07 0.01
-0.4: 0.77 0.49 0.00 0.00 0.00 0.04 0.01
-0.2: 0.31 0.17 0.00 0.00 0.00 0.00 0.03
0.0: 0.34 0.18 0.00 0.00 0.00 0.00 0.03
0.2: 0.02 0.01 0.00 0.00 0.00 0.00 0.00
2.6: 0.04 0.00 0.00 0.00 0.00 0.00 0.00
2.8: 0.28 0.04 0.00 0.00 0.00 0.01 0.00
3.0: 0.24 0.04 0.00 0.00 0.00 0.02 0.00
3.2: 0.12 0.02 0.00 0.00 0.00 0.01 0.00
3.4: 0.19 0.04 0.00 0.00 0.01 0.02 0.00
3.6: 0.22 0.05 0.00 0.00 0.01 0.02 0.00
3.8: 0.33 0.07 0.00 0.01 0.02 0.02 0.00
4.0: 0.35 0.07 0.01 0.01 0.02 0.02 0.00
4.2: 0.37 0.07 0.01 0.01 0.02 0.02 0.01
4.4: 0.40 0.07 0.01 0.01 0.02 0.01 0.01
4.6: 0.33 0.05 0.01 0.01 0.01 0.01 0.01
4.8: 0.37 0.04 0.01 0.03 0.01 0.00 0.01
5.0: 0.40 0.05 0.02 0.03 0.01 0.00 0.01
5.2: 0.59 0.07 0.03 0.05 0.01 0.01 0.02
5.4: 0.55 0.07 0.04 0.04 0.01 0.01 0.02
5.6: 0.56 0.08 0.04 0.04 0.01 0.01 0.03
5.8: 0.46 0.06 0.03 0.03 0.01 0.01 0.02
6.0: 0.36 0.05 0.03 0.02 0.00 0.00 0.01
6.2: 0.43 0.05 0.04 0.03 0.01 0.00 0.01
6.4: 0.39 0.04 0.04 0.03 0.01 0.00 0.01
6.6: 0.47 0.05 0.05 0.04 0.01 0.00 0.00
6.8: 0.49 0.04 0.06 0.04 0.01 0.00 0.00
7.0: 0.52 0.04 0.08 0.04 0.01 0.00 0.00
7.2: 0.54 0.04 0.10 0.04 0.01 0.00 0.00
7.4: 0.52 0.04 0.08 0.04 0.01 0.00 0.00
7.6: 0.59 0.04 0.09 0.06 0.01 0.00 0.00
7.8: 0.62 0.05 0.10 0.06 0.01 0.00 0.00

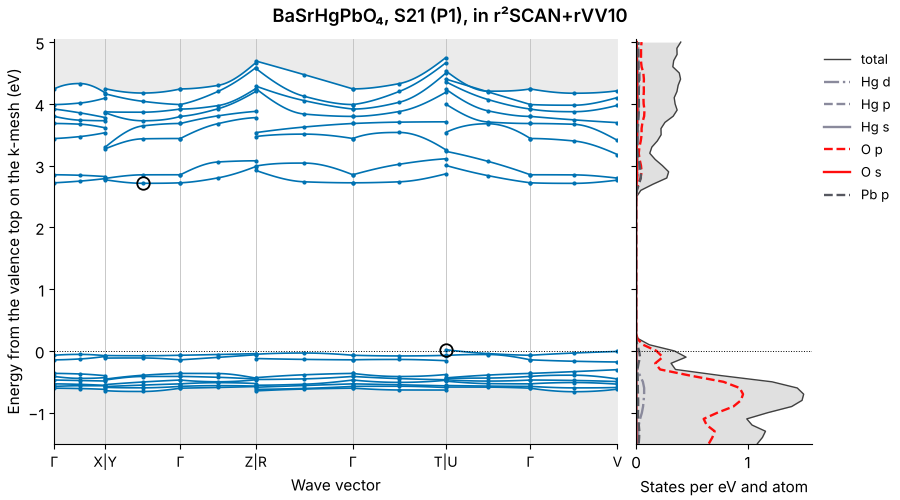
Bands and density of states of S21, in its cell of 32 atoms. The gap is 2.69 eV and indirect. The valence top lies at U with most weight on O p, and the conduction bottom between Y and Γ with most on Pb p. Dots are calculated levels and lines join them in order of energy; only 16 bands round the valence top were kept, and any others lie in the grey areas. Rings mark the band edges.

S250, an ordered state, has 16 atoms in the cell that was calculated.
Relaxed:
P-1; a 6.361, b 7.272, c 7.428, α 61.5, β 75.0, γ 75.8
Ba 2i 0.501 0.748 0.756
Sr 1a 0.000 0.000 0.000
Sr 1g 0.000 0.500 0.500
Hg 1c 0.000 0.500 0.000
Hg 1b 0.000 0.000 0.500
Pb 2i 0.500 0.258 0.737
O 2i 0.184 0.109 0.606
O 2i 0.272 0.651 0.146
O 2i 0.700 0.426 0.389
O 2i 0.796 0.777 0.941
Ba has 6 O at 2.68–2.82 Å; Sr has 6 O at 2.52–2.66 Å; Hg has 2 O at 2.02–2.03 Å; Pb has 4 O at 2.21–2.58 Å.
By those neighbours, the Ba polyhedra share edges with one another and form chains; the Sr polyhedra share edges with one another and form chains; no two Hg share an anion; the Pb polyhedra share edges with one another and form isolated groups. All the bonds between cations and anions together form a three-dimensional network.
Volume 18.03 Å³/atom. Energy +14.2 meV/atom above DFT's lowest, where the learned potential had +17.9 above its own lowest of these.
On the final k-mesh, 4×4×4, the largest force is 0.004 eV/Å.
The gap is 2.22 eV, and the smallest direct one 2.45 eV.
The valence top lies at U, and is, by the weights at the k-mesh's own edge, 64% O p, 16% Pb s, 10% Pb p and 4% Hg d. Its inverse masses along x, y and z are 0.56, 0.57 and 0.39 per electron mass.
The conduction bottom lies at Y, and is, by the weights at the k-mesh's own edge, 36% O p, 19% Hg d, 14% Pb p, 11% Hg s and 10% O s. Its inverse masses along x, y and z are 1.63, 1.02 and 0.92 per electron mass.
The relaxation and the bands in r²SCAN+rVV10 took 1569 s on 16 CPU cores (AMD EPYC).
In our DFT code, on that code's own k-mesh, r²SCAN without rVV10 gives a gap of 2.28 eV and the hybrid with 22.4% exact exchange 3.72 eV. That share is 1/ε∞, with ε∞ = 4.46 from r²SCAN's linear response for F1-1, since this one's own ε∞ wasn't calculated. Adding the shift gives 3.66 eV.

S28, an ordered state, has 64 atoms in the cell that was calculated.
Its relaxation, from the learned potential's structure, with the volume in Å³/atom, the pressure in GPa, the largest force in eV/Å and the energy in meV/atom above the last step's:
19.707 +0.93 0.466 +1.11
19.953 +0.48 0.469 +1.29
19.785 0.00 0.021 0.00
Relaxed:
P1; a 7.748, b 11.160, c 15.392, α 92.4, β 104.3, γ 99.7
Ba 0.893 0.398 0.581
Ba 0.855 0.106 0.671
Ba 0.144 0.907 0.837
Ba 0.643 0.897 0.831
Ba 0.393 0.397 0.080
Ba 0.640 0.911 0.336
Ba 0.144 0.902 0.328
Ba 0.102 0.597 0.420
Sr 0.101 0.584 0.916
Sr 0.608 0.591 0.920
Sr 0.400 0.414 0.587
Sr 0.354 0.090 0.664
Sr 0.353 0.098 0.166
Sr 0.600 0.584 0.415
Sr 0.894 0.411 0.086
Sr 0.852 0.091 0.164
Hg 0.267 0.641 0.716
Hg 0.489 0.849 0.542
Hg 0.007 0.149 0.964
Hg 0.249 0.354 0.790
Hg 0.757 0.644 0.207
Hg 0.984 0.848 0.043
Hg 0.499 0.157 0.457
Hg 0.733 0.346 0.289
Pb 0.772 0.640 0.706
Pb 0.981 0.868 0.543
Pb 0.527 0.145 0.954
Pb 0.728 0.362 0.796
Pb 0.261 0.635 0.205
Pb 0.476 0.868 0.044
Pb 0.026 0.146 0.454
Pb 0.235 0.357 0.295
O 0.191 0.000 0.500
O 0.322 0.441 0.913
O 0.564 0.510 0.752
O 0.929 0.068 0.840
O 0.073 0.956 0.675
O 0.573 0.234 0.584
O 0.679 0.550 0.574
O 0.179 0.270 0.665
O 0.940 0.497 0.753
O 0.565 0.940 0.663
O 0.317 0.019 0.003
O 0.187 0.562 0.590
O 0.818 0.449 0.927
O 0.349 0.720 0.842
O 0.433 0.053 0.823
O 0.898 0.754 0.921
O 0.689 0.998 0.002
O 0.806 0.432 0.412
O 0.057 0.497 0.248
O 0.422 0.077 0.331
O 0.566 0.960 0.174
O 0.084 0.231 0.091
O 0.173 0.546 0.073
O 0.658 0.263 0.164
O 0.438 0.498 0.252
O 0.073 0.946 0.161
O 0.818 0.016 0.501
O 0.683 0.563 0.083
O 0.322 0.446 0.427
O 0.832 0.725 0.333
O 0.934 0.056 0.322
O 0.413 0.761 0.419
Ba has 6 O at 2.51–2.94 Å; Sr has 6 O at 2.41–2.82 Å; Hg has 2 O at 1.98–2.01 Å; Pb has 3 O at 2.10–2.28 Å.
By those neighbours, the Ba polyhedra share corners and edges with one another and form isolated groups and sheets; the Sr polyhedra share corners and edges with one another and form chains; no two Hg share an anion; the Pb polyhedra share edges with one another and form isolated groups. All the bonds between cations and anions together form a three-dimensional network.

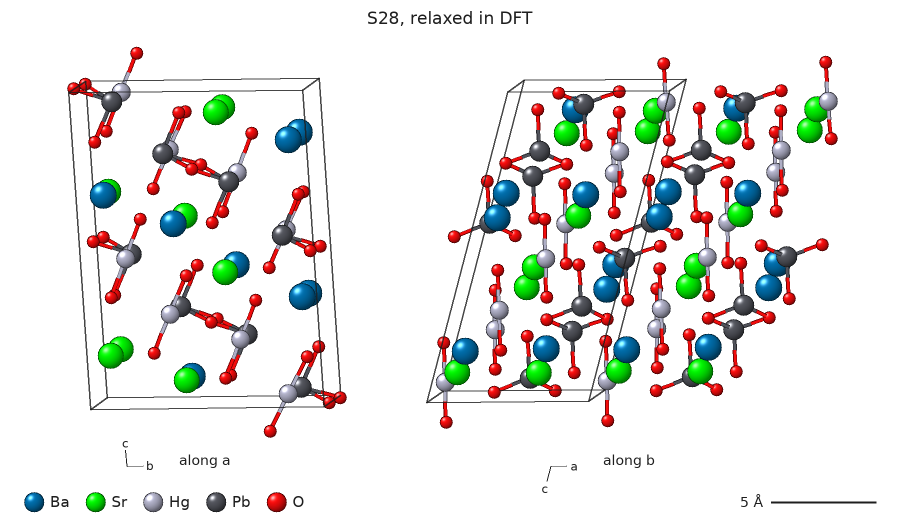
S28, relaxed in DFT, seen along a (left) and along b (right), with its conventional cell outlined. The bonds of Ba and Sr are left out.

Volume 19.78 Å³/atom. Energy +7.7 meV/atom above DFT's lowest, where the learned potential had +4.5 above its own lowest of these.
On the final k-mesh, 3×2×2, the largest force is 0.026 eV/Å.
The gap is 2.68 eV, and the smallest direct one 2.75 eV.
The valence top lies at k = (0.333, 0.500, 0.500) in the calculated cell's axes, and is, by the weights at the k-mesh's own edge, 69% O p, 14% Pb s and 11% Pb p. Its inverse masses along x, y and z are 0.08, 0.35 and 0.42 per electron mass.
The conduction bottom lies at k = (0.000, 0.000, 0.500) in the calculated cell's axes, and is, by the weights at the k-mesh's own edge, 44% Pb p, 21% O p, 15% Hg p and 6% O s. Its inverse masses along x, y and z are -0.61, 0.13 and 0.24 per electron mass.
The relaxation and the bands in r²SCAN+rVV10 took 8989 s on 16 CPU cores (AMD EPYC).
In our DFT code, on that code's own k-mesh, r²SCAN without rVV10 gives a gap of 2.78 eV and the hybrid with 22.4% exact exchange 4.13 eV. That share is 1/ε∞, with ε∞ = 4.46 from r²SCAN's linear response for F1-1, since this one's own ε∞ wasn't calculated. Adding the shift gives 4.04 eV.
The density of states per eV and atom, smeared by 0.1 eV, against the energy in eV from the valence top. An orbital's share counts only what lies in the atoms' spheres. Energies with no states are left out. Columns: total, O p, Sr d, Ba d, Hg s, Hg d, Pb s.
-7.4: 0.03 0.00 0.00 0.00 0.00 0.00 0.01
-7.2: 0.29 0.04 0.00 0.00 0.00 0.02 0.14
-7.0: 0.29 0.04 0.00 0.00 0.00 0.02 0.13
-6.8: 0.41 0.07 0.00 0.00 0.00 0.19 0.05
-6.6: 0.95 0.16 0.00 0.00 0.00 0.49 0.09
-6.4: 1.45 0.13 0.00 0.00 0.00 0.94 0.12
-6.2: 1.49 0.08 0.00 0.00 0.00 1.15 0.03
-6.0: 0.74 0.01 0.00 0.00 0.00 0.62 0.01
-5.8: 1.35 0.01 0.00 0.00 0.00 1.14 0.04
-5.6: 0.49 0.01 0.00 0.00 0.00 0.41 0.02
-5.4: 0.01 0.00 0.00 0.00 0.00 0.01 0.00
-4.4: 0.02 0.00 0.00 0.00 0.00 0.00 0.00
-4.2: 0.13 0.03 0.00 0.00 0.03 0.01 0.00
-4.0: 0.27 0.06 0.00 0.00 0.06 0.02 0.00
-3.8: 0.26 0.06 0.00 0.00 0.05 0.02 0.00
-3.6: 0.18 0.05 0.00 0.00 0.03 0.02 0.00
-3.4: 0.17 0.05 0.00 0.00 0.03 0.02 0.00
-3.2: 0.16 0.04 0.00 0.00 0.03 0.02 0.00
-3.0: 0.12 0.05 0.00 0.00 0.01 0.01 0.00
-2.8: 0.42 0.20 0.00 0.00 0.00 0.00 0.00
-2.6: 0.71 0.37 0.01 0.00 0.01 0.01 0.00
-2.4: 0.82 0.45 0.01 0.00 0.01 0.01 0.00
-2.2: 0.96 0.53 0.01 0.00 0.02 0.02 0.00
-2.0: 1.05 0.58 0.01 0.01 0.02 0.02 0.00
-1.8: 1.04 0.60 0.02 0.01 0.01 0.02 0.00
-1.6: 1.09 0.65 0.02 0.01 0.00 0.02 0.01
-1.4: 1.15 0.70 0.02 0.01 0.00 0.02 0.01
-1.2: 1.02 0.62 0.02 0.01 0.00 0.03 0.01
-1.0: 1.24 0.77 0.02 0.01 0.00 0.06 0.01
-0.8: 1.48 0.94 0.01 0.01 0.00 0.07 0.01
-0.6: 1.42 0.92 0.01 0.00 0.00 0.07 0.01
-0.4: 0.63 0.40 0.00 0.00 0.00 0.03 0.01
-0.2: 0.35 0.19 0.00 0.00 0.00 0.00 0.03
0.0: 0.29 0.15 0.00 0.00 0.00 0.00 0.03
0.2: 0.01 0.01 0.00 0.00 0.00 0.00 0.00
2.6: 0.06 0.01 0.00 0.00 0.00 0.00 0.00
2.8: 0.29 0.04 0.00 0.00 0.00 0.01 0.00
3.0: 0.22 0.04 0.00 0.00 0.00 0.02 0.00
3.2: 0.12 0.02 0.00 0.00 0.00 0.01 0.00
3.4: 0.18 0.04 0.00 0.00 0.01 0.02 0.00
3.6: 0.27 0.06 0.00 0.00 0.01 0.02 0.00
3.8: 0.32 0.07 0.00 0.00 0.01 0.02 0.00
4.0: 0.34 0.07 0.01 0.01 0.02 0.02 0.00
4.2: 0.40 0.08 0.01 0.01 0.02 0.02 0.01
4.4: 0.39 0.07 0.01 0.01 0.02 0.01 0.01
4.6: 0.31 0.04 0.01 0.02 0.01 0.01 0.01
4.8: 0.39 0.05 0.01 0.03 0.01 0.01 0.01
5.0: 0.46 0.06 0.02 0.04 0.01 0.01 0.01
5.2: 0.54 0.07 0.03 0.04 0.01 0.01 0.02
5.4: 0.58 0.08 0.04 0.04 0.01 0.01 0.02
5.6: 0.54 0.07 0.04 0.03 0.01 0.01 0.02
5.8: 0.42 0.06 0.03 0.03 0.01 0.00 0.02
6.0: 0.37 0.05 0.03 0.02 0.01 0.00 0.01
6.2: 0.43 0.05 0.04 0.03 0.01 0.00 0.01
6.4: 0.41 0.04 0.04 0.03 0.01 0.00 0.01
6.6: 0.48 0.05 0.05 0.04 0.01 0.00 0.01
6.8: 0.50 0.04 0.07 0.04 0.01 0.00 0.00
7.0: 0.50 0.04 0.08 0.04 0.01 0.00 0.00
7.2: 0.53 0.04 0.09 0.04 0.01 0.00 0.00
7.4: 0.54 0.04 0.09 0.05 0.01 0.00 0.00
7.6: 0.58 0.04 0.09 0.06 0.01 0.00 0.00

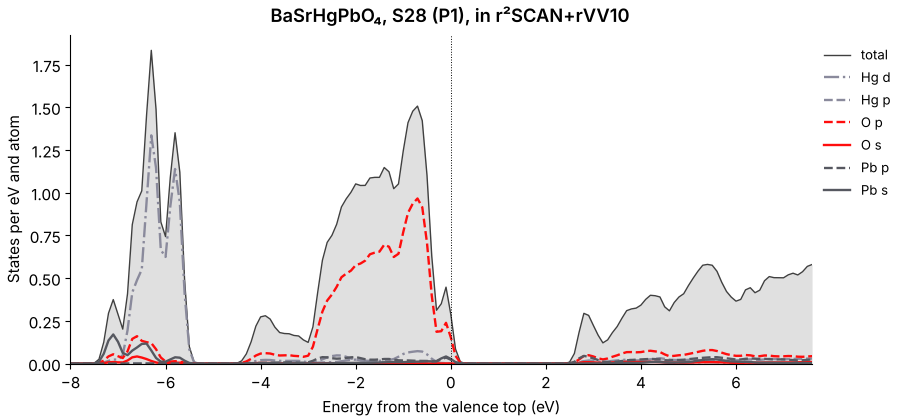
Density of states of S28, smeared by 0.1 eV. The gap on the k-mesh is 2.68 eV. The valence top has most weight on O p, and the conduction bottom on Pb p. No bands along a path were calculated for this cell of 64 atoms.

S30, an ordered state of polymorph S6, has 32 atoms in the cell that was calculated.
Its relaxation, from the learned potential's structure, with the volume in Å³/atom, the pressure in GPa, the largest force in eV/Å and the energy in meV/atom above the last step's:
19.680 +0.93 0.467 +1.16
20.075 +0.20 0.461 +1.88
19.740 0.00 0.024 0.00
Relaxed:
P1; a 7.156, b 7.432, c 12.258, α 81.6, β 81.7, γ 80.7
Ba 0.522 0.671 0.235
Ba 0.976 0.821 0.258
Ba 0.276 0.914 0.492
Ba 0.725 0.092 0.516
Sr 0.231 0.587 0.006
Sr 0.019 0.166 0.745
Sr 0.478 0.332 0.766
Sr 0.765 0.403 0.987
Hg 0.273 0.423 0.499
Hg 0.216 0.081 0.007
Hg 0.784 0.912 0.978
Hg 0.724 0.576 0.522
Pb 0.536 0.184 0.233
Pb 0.967 0.313 0.257
Pb 0.032 0.684 0.744
Pb 0.466 0.809 0.765
O 0.662 0.346 0.339
O 0.276 0.848 0.107
O 0.839 0.154 0.149
O 0.219 0.639 0.386
O 0.030 0.072 0.368
O 0.855 0.674 0.074
O 0.467 0.423 0.122
O 0.661 0.798 0.414
O 0.162 0.851 0.847
O 0.779 0.354 0.631
O 0.337 0.639 0.663
O 0.722 0.148 0.881
O 0.525 0.566 0.875
O 0.332 0.204 0.611
O 0.976 0.931 0.634
O 0.151 0.313 0.904
Ba has 6 O at 2.51–2.93 Å; Sr has 6 O at 2.41–2.81 Å; Hg has 2 O at 1.99–2.02 Å; Pb has 3 O at 2.11–2.27 Å.
By those neighbours, the Ba polyhedra share corners and edges with one another and form sheets; the Sr polyhedra share corners and edges with one another and form sheets; no two Hg share an anion; the Pb polyhedra share edges with one another and form isolated groups. All the bonds between cations and anions together form a three-dimensional network.

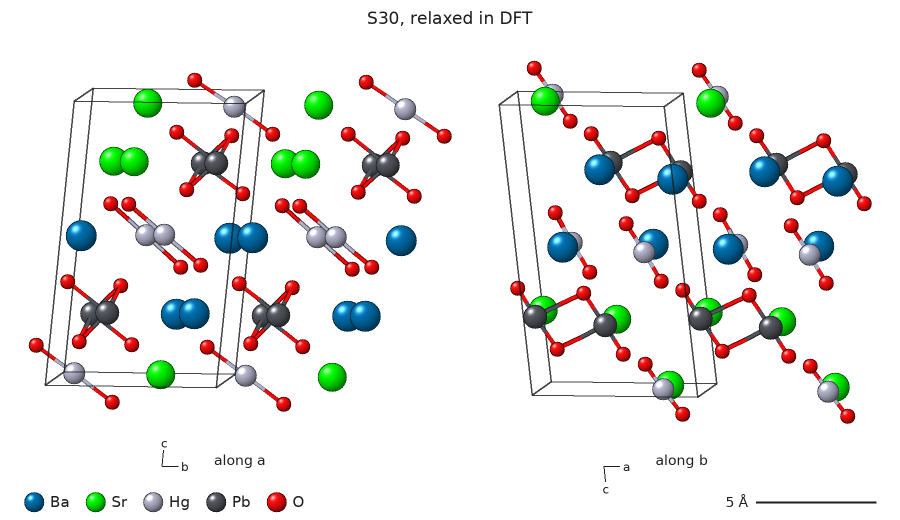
S30, relaxed in DFT, seen along a (left) and along b (right), with its conventional cell outlined. The bonds of Ba and Sr are left out.

Volume 19.74 Å³/atom. Energy +7.6 meV/atom above DFT's lowest, where the learned potential had +4.5 above its own lowest of these.
On the final k-mesh, 4×3×2, the largest force is 0.024 eV/Å.
The gap is 2.70 eV, and the smallest direct one 2.79 eV.
The valence top lies at Y, and is, by the weights at the k-mesh's own edge, 68% O p, 14% Pb s and 11% Pb p. Its inverse masses along x, y and z are 0.14, 0.16 and 0.10 per electron mass.
The conduction bottom lies at 0.5 of the way from Γ to X, and is, by the weights at the k-mesh's own edge, 32% O p, 26% Pb p, 14% Hg d, 7% Hg p and 6% O s. Its inverse masses along x, y and z are 0.38, 0.56 and 0.27 per electron mass.
The relaxation and the bands in r²SCAN+rVV10 took 2906 s on 16 CPU cores (AMD EPYC).
In our DFT code, on that code's own k-mesh, r²SCAN without rVV10 gives a gap of 2.77 eV and the hybrid with 22.4% exact exchange 4.13 eV. That share is 1/ε∞, with ε∞ = 4.46 from r²SCAN's linear response for F1-1, since this one's own ε∞ wasn't calculated. Adding the shift gives 4.07 eV.
The bands nearest the valence top, in eV from it:
Γ: -0.65 -0.61 -0.58 -0.51 -0.47 -0.36 -0.17 -0.10 2.73 2.90 3.46 3.66 3.75 4.29 4.48 4.58
X: -0.65 -0.61 -0.56 -0.56 -0.50 -0.46 -0.17 -0.08 2.73 2.80 3.66 3.80 3.93 4.06 4.27 4.38
Y: -0.57 -0.55 -0.48 -0.44 -0.36 -0.29 -0.03 0.02 2.91 2.94 3.75 3.79 3.93 4.12 4.14 4.25
Z: -0.72 -0.68 -0.64 -0.60 -0.57 -0.48 -0.14 -0.07 2.96 3.14 3.33 3.38 3.92 4.02 4.24 4.29
R: -0.58 -0.54 -0.49 -0.46 -0.42 -0.35 -0.10 -0.09 2.98 3.04 3.54 3.59 3.84 3.93 4.11 4.22
T: -0.55 -0.51 -0.48 -0.45 -0.42 -0.36 -0.09 -0.07 2.86 3.11 3.27 3.73 3.91 3.96 4.21 4.53
U: -0.76 -0.70 -0.62 -0.55 -0.49 -0.43 -0.17 -0.05 2.80 3.15 3.34 3.50 3.71 4.25 4.37 4.46
V: -0.53 -0.49 -0.47 -0.44 -0.40 -0.29 -0.03 0.01 2.80 2.97 3.40 3.96 4.07 4.16 4.28 4.37
0.5 of the way from Γ to X: -0.65 -0.61 -0.59 -0.53 -0.50 -0.40 -0.17 -0.09 2.72 2.86 3.57 3.70 3.80 4.25 4.40 4.49
0.5 of the way from Y to Γ: -0.66 -0.55 -0.51 -0.50 -0.45 -0.33 -0.09 -0.03 2.80 2.94 3.60 3.75 3.82 4.15 4.29 4.37
0.5 of the way from Γ to Z: -0.70 -0.68 -0.59 -0.56 -0.47 -0.46 -0.17 -0.08 2.80 2.98 3.48 3.55 3.72 4.18 4.35 4.57
0.5 of the way from R to Γ: -0.65 -0.61 -0.57 -0.52 -0.47 -0.38 -0.12 -0.04 2.79 3.05 3.52 3.68 3.77 3.98 4.27 4.41
0.5 of the way from Γ to T: -0.63 -0.60 -0.56 -0.50 -0.45 -0.39 -0.10 -0.06 2.81 2.98 3.48 3.60 3.76 4.10 4.26 4.57
0.5 of the way from U to Γ: -0.70 -0.65 -0.59 -0.56 -0.52 -0.45 -0.17 -0.06 2.73 3.06 3.38 3.62 3.82 4.22 4.37 4.48
0.5 of the way from Γ to V: -0.60 -0.54 -0.50 -0.49 -0.46 -0.32 -0.09 -0.04 2.82 2.88 3.62 3.76 3.97 4.07 4.24 4.37
The density of states per eV and atom, smeared by 0.1 eV, against the energy in eV from the valence top. An orbital's share counts only what lies in the atoms' spheres. Energies with no states are left out. Columns: total, O p, Sr d, Ba d, Hg s, Hg d, Pb s.
-7.4: 0.01 0.00 0.00 0.00 0.00 0.00 0.01
-7.2: 0.23 0.03 0.00 0.00 0.00 0.01 0.11
-7.0: 0.33 0.05 0.00 0.00 0.00 0.02 0.15
-6.8: 0.34 0.06 0.00 0.00 0.00 0.15 0.05
-6.6: 0.90 0.16 0.00 0.00 0.00 0.46 0.09
-6.4: 1.26 0.12 0.00 0.00 0.00 0.77 0.12
-6.2: 1.68 0.10 0.00 0.00 0.00 1.27 0.05
-6.0: 0.74 0.02 0.00 0.00 0.00 0.62 0.01
-5.8: 1.28 0.01 0.00 0.00 0.00 1.08 0.03
-5.6: 0.71 0.01 0.00 0.00 0.00 0.59 0.03
-5.4: 0.03 0.00 0.00 0.00 0.00 0.03 0.00
-4.4: 0.01 0.00 0.00 0.00 0.00 0.00 0.00
-4.2: 0.09 0.02 0.00 0.00 0.02 0.01 0.00
-4.0: 0.29 0.06 0.00 0.00 0.06 0.02 0.00
-3.8: 0.24 0.05 0.00 0.00 0.05 0.02 0.00
-3.6: 0.20 0.05 0.00 0.00 0.04 0.02 0.00
-3.4: 0.20 0.06 0.00 0.00 0.03 0.02 0.00
-3.2: 0.16 0.05 0.00 0.00 0.03 0.02 0.00
-3.0: 0.08 0.03 0.00 0.00 0.01 0.01 0.00
-2.8: 0.33 0.16 0.00 0.00 0.00 0.00 0.00
-2.6: 0.75 0.38 0.01 0.00 0.01 0.01 0.00
-2.4: 0.77 0.42 0.01 0.00 0.01 0.01 0.00
-2.2: 0.92 0.50 0.01 0.00 0.01 0.01 0.00
-2.0: 1.03 0.56 0.01 0.01 0.02 0.02 0.00
-1.8: 1.03 0.59 0.02 0.01 0.01 0.02 0.00
-1.6: 1.12 0.67 0.02 0.01 0.01 0.02 0.01
-1.4: 1.16 0.70 0.02 0.01 0.00 0.02 0.01
-1.2: 1.00 0.61 0.02 0.01 0.00 0.02 0.01
-1.0: 1.23 0.76 0.02 0.01 0.00 0.05 0.01
-0.8: 1.44 0.91 0.02 0.01 0.00 0.07 0.01
-0.6: 1.47 0.94 0.01 0.00 0.00 0.07 0.01
-0.4: 0.78 0.50 0.00 0.00 0.00 0.04 0.01
-0.2: 0.32 0.18 0.00 0.00 0.00 0.00 0.03
0.0: 0.35 0.19 0.00 0.00 0.00 0.00 0.03
0.2: 0.02 0.01 0.00 0.00 0.00 0.00 0.00
2.6: 0.03 0.00 0.00 0.00 0.00 0.00 0.00
2.8: 0.26 0.04 0.00 0.00 0.00 0.01 0.00
3.0: 0.27 0.05 0.00 0.00 0.00 0.02 0.00
3.2: 0.12 0.02 0.00 0.00 0.00 0.01 0.00
3.4: 0.18 0.04 0.00 0.00 0.01 0.02 0.00
3.6: 0.25 0.06 0.00 0.00 0.01 0.02 0.00
3.8: 0.33 0.07 0.01 0.00 0.02 0.02 0.00
4.0: 0.33 0.07 0.01 0.01 0.01 0.02 0.01
4.2: 0.37 0.07 0.01 0.01 0.01 0.01 0.01
4.4: 0.35 0.06 0.01 0.01 0.02 0.01 0.01
4.6: 0.37 0.05 0.01 0.02 0.01 0.01 0.01
4.8: 0.39 0.05 0.01 0.03 0.01 0.01 0.01
5.0: 0.44 0.05 0.02 0.03 0.01 0.01 0.01
5.2: 0.49 0.06 0.02 0.04 0.01 0.01 0.01
5.4: 0.57 0.08 0.03 0.04 0.01 0.01 0.02
5.6: 0.50 0.07 0.04 0.03 0.01 0.01 0.02
5.8: 0.45 0.06 0.04 0.03 0.01 0.00 0.02
6.0: 0.44 0.05 0.04 0.03 0.01 0.00 0.01
6.2: 0.45 0.05 0.04 0.03 0.01 0.00 0.01
6.4: 0.42 0.05 0.04 0.03 0.01 0.00 0.01
6.6: 0.45 0.04 0.06 0.03 0.01 0.00 0.01
6.8: 0.48 0.04 0.07 0.04 0.01 0.00 0.00
7.0: 0.50 0.04 0.07 0.04 0.01 0.00 0.00
7.2: 0.52 0.04 0.08 0.05 0.01 0.00 0.00
7.4: 0.53 0.04 0.09 0.05 0.01 0.00 0.00
7.6: 0.65 0.05 0.10 0.06 0.01 0.00 0.00

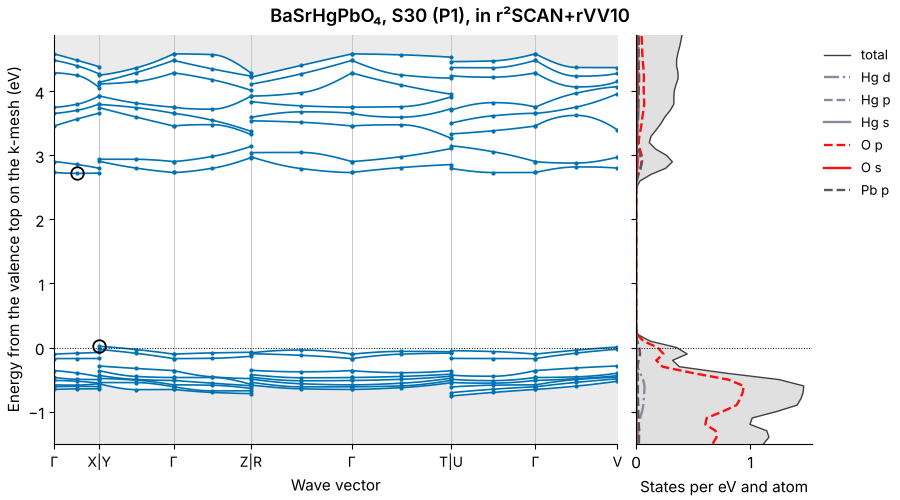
Bands and density of states of S30, in its cell of 32 atoms. The gap is 2.70 eV and indirect. The valence top lies at Y with most weight on O p, and the conduction bottom between Γ and X with most on O p. Dots are calculated levels and lines join them in order of energy; only 16 bands round the valence top were kept, and any others lie in the grey areas. Rings mark the band edges.

S34, an ordered state, has 64 atoms in the cell that was calculated.
Its relaxation, from the learned potential's structure, with the volume in Å³/atom, the pressure in GPa, the largest force in eV/Å and the energy in meV/atom above the last step's:
19.696 +0.93 0.465 +1.14
19.997 +0.37 0.465 +1.57
19.766 -0.05 0.025 0.00
Relaxed:
P1; a 7.460, b 8.998, c 18.948, α 91.5, β 91.2, γ 95.6
Ba 0.638 0.162 0.045
Ba 0.606 0.582 0.096
Ba 0.367 0.845 0.963
Ba 0.397 0.424 0.908
Ba 0.129 0.663 0.784
Ba 0.089 0.079 0.838
Ba 0.853 0.339 0.705
Ba 0.359 0.840 0.458
Sr 0.890 0.922 0.653
Sr 0.639 0.172 0.532
Sr 0.590 0.581 0.585
Sr 0.402 0.422 0.409
Sr 0.142 0.668 0.289
Sr 0.091 0.081 0.341
Sr 0.859 0.335 0.218
Sr 0.913 0.927 0.166
Hg 0.133 0.169 0.041
Hg 0.873 0.837 0.972
Hg 0.625 0.675 0.775
Hg 0.359 0.337 0.707
Hg 0.129 0.165 0.529
Hg 0.859 0.838 0.465
Hg 0.644 0.660 0.287
Hg 0.360 0.338 0.223
Pb 0.117 0.606 0.088
Pb 0.878 0.389 0.914
Pb 0.606 0.105 0.830
Pb 0.364 0.907 0.656
Pb 0.118 0.597 0.583
Pb 0.877 0.405 0.414
Pb 0.621 0.102 0.336
Pb 0.380 0.897 0.170
O 0.312 0.147 0.966
O 0.673 0.357 0.826
O 0.324 0.586 0.014
O 0.448 0.697 0.851
O 0.681 0.422 0.990
O 0.557 0.315 0.155
O 0.321 0.646 0.177
O 0.699 0.863 0.049
O 0.675 0.859 0.540
O 0.144 0.847 0.573
O 0.804 0.072 0.754
O 0.161 0.922 0.731
O 0.803 0.653 0.698
O 0.050 0.810 0.896
O 0.809 0.137 0.920
O 0.178 0.358 0.781
O 0.321 0.152 0.457
O 0.662 0.354 0.328
O 0.319 0.576 0.507
O 0.441 0.673 0.353
O 0.672 0.423 0.488
O 0.543 0.320 0.634
O 0.338 0.655 0.665
O 0.933 0.175 0.598
O 0.842 0.641 0.218
O 0.166 0.859 0.084
O 0.828 0.083 0.262
O 0.952 0.188 0.115
O 0.179 0.924 0.245
O 0.042 0.821 0.390
O 0.834 0.152 0.422
O 0.166 0.361 0.294
Ba has 6 O at 2.53–2.93 Å; Sr has 6 O at 2.41–2.85 Å; Hg has 2 O at 1.98–2.02 Å; Pb has 3 O at 2.11–2.28 Å.
By those neighbours, the Ba polyhedra share corners and edges with one another and form isolated groups and sheets; the Sr polyhedra share corners and edges with one another and form sheets; no two Hg share an anion; the Pb polyhedra share edges with one another and form isolated groups. All the bonds between cations and anions together form a three-dimensional network.

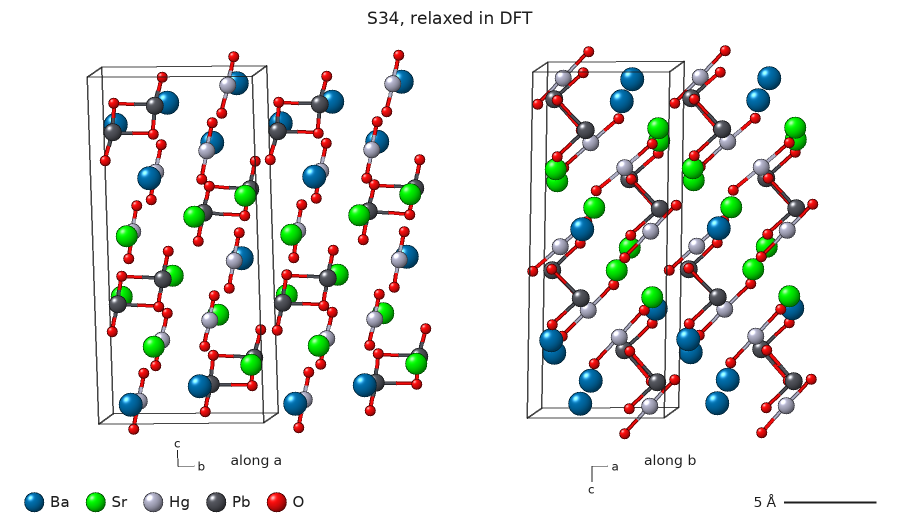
S34, relaxed in DFT, seen along a (left) and along b (right), with its conventional cell outlined. The bonds of Ba and Sr are left out.

Volume 19.77 Å³/atom. Energy +7.9 meV/atom above DFT's lowest, where the learned potential had +4.8 above its own lowest of these.
On the final k-mesh, 3×3×2, the largest force is 0.025 eV/Å.
The gap is 2.72 eV, and the smallest direct one 2.74 eV.
The valence top lies at k = (0.000, 0.333, 0.000) in the calculated cell's axes, and is, by the weights at the k-mesh's own edge, 68% O p, 14% Pb s and 12% Pb p. Its inverse masses along x, y and z are 0.22, 0.13 and 0.41 per electron mass.
The conduction bottom lies at k = (0.000, 0.000, 0.000) in the calculated cell's axes, and is, by the weights at the k-mesh's own edge, 43% Pb p, 20% O p, 15% Hg p, 6% O s and 4% Hg d. Its inverse masses along x, y and z are 0.29, -0.12 and 0.38 per electron mass.
The relaxation and the bands in r²SCAN+rVV10 took 20411 s on 16 CPU cores (Intel(R) Xeon(R) Processor).
In our DFT code, on that code's own k-mesh, r²SCAN without rVV10 gives a gap of 2.76 eV and the hybrid with 22.4% exact exchange 4.11 eV. That share is 1/ε∞, with ε∞ = 4.46 from r²SCAN's linear response for F1-1, since this one's own ε∞ wasn't calculated. Adding the shift gives 4.07 eV.
The density of states per eV and atom, smeared by 0.1 eV, against the energy in eV from the valence top. An orbital's share counts only what lies in the atoms' spheres. Energies with no states are left out. Columns: total, O p, Sr d, Ba d, Hg s, Hg d, Pb s.
-7.4: 0.02 0.00 0.00 0.00 0.00 0.00 0.01
-7.2: 0.25 0.03 0.00 0.00 0.00 0.01 0.11
-7.0: 0.32 0.05 0.00 0.00 0.00 0.03 0.14
-6.8: 0.39 0.07 0.00 0.00 0.00 0.18 0.05
-6.6: 0.90 0.15 0.00 0.00 0.00 0.47 0.09
-6.4: 1.38 0.13 0.00 0.00 0.00 0.87 0.12
-6.2: 1.56 0.09 0.00 0.00 0.00 1.18 0.04
-6.0: 0.78 0.02 0.00 0.00 0.00 0.65 0.01
-5.8: 1.24 0.01 0.00 0.00 0.00 1.05 0.03
-5.6: 0.63 0.01 0.00 0.00 0.00 0.53 0.02
-5.4: 0.02 0.00 0.00 0.00 0.00 0.02 0.00
-4.4: 0.01 0.00 0.00 0.00 0.00 0.00 0.00
-4.2: 0.11 0.02 0.00 0.00 0.02 0.01 0.00
-4.0: 0.28 0.06 0.00 0.00 0.06 0.02 0.00
-3.8: 0.25 0.06 0.00 0.00 0.05 0.02 0.00
-3.6: 0.18 0.05 0.00 0.00 0.03 0.02 0.00
-3.4: 0.22 0.06 0.00 0.00 0.04 0.02 0.00
-3.2: 0.13 0.04 0.00 0.00 0.02 0.01 0.00
-3.0: 0.09 0.03 0.00 0.00 0.01 0.01 0.00
-2.8: 0.37 0.18 0.00 0.00 0.00 0.00 0.00
-2.6: 0.74 0.38 0.01 0.00 0.01 0.01 0.00
-2.4: 0.82 0.45 0.01 0.00 0.01 0.01 0.00
-2.2: 0.92 0.50 0.01 0.00 0.01 0.01 0.00
-2.0: 1.00 0.55 0.01 0.01 0.02 0.02 0.00
-1.8: 1.07 0.62 0.02 0.01 0.01 0.02 0.00
-1.6: 1.05 0.62 0.02 0.01 0.00 0.01 0.01
-1.4: 1.17 0.71 0.02 0.01 0.00 0.02 0.01
-1.2: 1.05 0.64 0.02 0.01 0.00 0.03 0.01
-1.0: 1.23 0.76 0.02 0.01 0.00 0.05 0.01
-0.8: 1.44 0.91 0.02 0.01 0.00 0.07 0.01
-0.6: 1.44 0.93 0.01 0.00 0.00 0.07 0.01
-0.4: 0.72 0.46 0.00 0.00 0.00 0.03 0.01
-0.2: 0.32 0.17 0.00 0.00 0.00 0.00 0.03
0.0: 0.34 0.18 0.00 0.00 0.00 0.00 0.03
0.2: 0.01 0.01 0.00 0.00 0.00 0.00 0.00
2.6: 0.03 0.00 0.00 0.00 0.00 0.00 0.00
2.8: 0.27 0.04 0.00 0.00 0.00 0.01 0.00
3.0: 0.25 0.05 0.00 0.00 0.00 0.02 0.00
3.2: 0.12 0.02 0.00 0.00 0.00 0.01 0.00
3.4: 0.18 0.04 0.00 0.00 0.01 0.02 0.00
3.6: 0.27 0.06 0.00 0.00 0.01 0.02 0.00
3.8: 0.34 0.07 0.01 0.00 0.02 0.02 0.00
4.0: 0.29 0.06 0.00 0.01 0.01 0.02 0.00
4.2: 0.40 0.07 0.01 0.01 0.02 0.01 0.01
4.4: 0.38 0.06 0.01 0.01 0.02 0.01 0.01
4.6: 0.33 0.05 0.01 0.02 0.01 0.01 0.01
4.8: 0.38 0.05 0.01 0.03 0.01 0.01 0.01
5.0: 0.42 0.05 0.02 0.03 0.01 0.01 0.01
5.2: 0.53 0.07 0.03 0.04 0.01 0.01 0.02
5.4: 0.58 0.08 0.04 0.04 0.01 0.01 0.02
5.6: 0.55 0.07 0.05 0.03 0.01 0.01 0.02
5.8: 0.46 0.06 0.04 0.03 0.01 0.01 0.02
6.0: 0.45 0.06 0.04 0.03 0.01 0.00 0.01
6.2: 0.40 0.05 0.04 0.03 0.01 0.00 0.01
6.4: 0.43 0.05 0.05 0.03 0.01 0.00 0.01
6.6: 0.43 0.04 0.05 0.03 0.01 0.00 0.00
6.8: 0.48 0.04 0.06 0.04 0.01 0.00 0.00
7.0: 0.50 0.04 0.07 0.04 0.01 0.00 0.00
7.2: 0.54 0.04 0.09 0.05 0.01 0.00 0.00
7.4: 0.60 0.05 0.09 0.06 0.01 0.00 0.00
7.6: 0.58 0.05 0.09 0.05 0.01 0.00 0.00

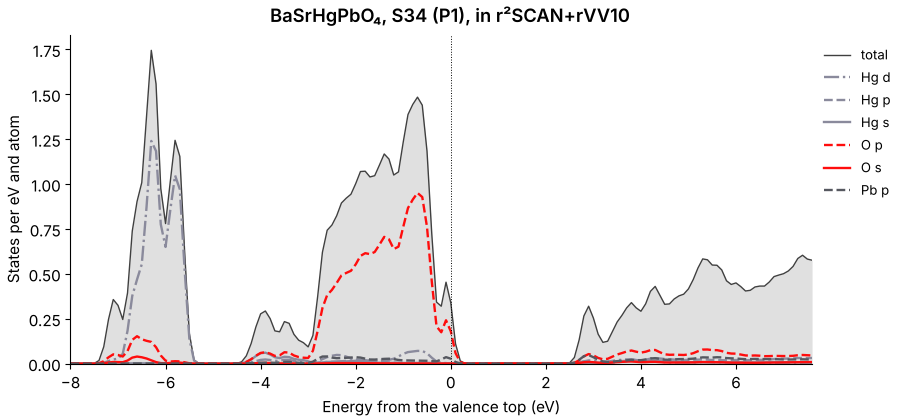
Density of states of S34, smeared by 0.1 eV. The gap on the k-mesh is 2.72 eV. The valence top has most weight on O p, and the conduction bottom on Pb p. No bands along a path were calculated for this cell of 64 atoms.

S4, an ordered state of polymorph S21, has 64 atoms in the cell that was calculated.
Its relaxation, from the learned potential's structure, with the volume in Å³/atom, the pressure in GPa, the largest force in eV/Å and the energy in meV/atom above the last step's:
19.705 +0.94 0.454 +1.15
20.009 +0.36 0.455 +1.49
19.774 -0.01 0.021 0.00
Relaxed:
P1; a 7.760, b 12.731, c 14.329, α 68.9, β 74.3, γ 89.6
Ba 0.445 0.696 0.872
Ba 0.059 0.139 0.630
Ba 0.944 0.195 0.870
Ba 0.554 0.638 0.634
Ba 0.445 0.693 0.369
Ba 0.057 0.137 0.131
Ba 0.942 0.705 0.367
Ba 0.945 0.194 0.370
Sr 0.443 0.209 0.871
Sr 0.059 0.624 0.633
Sr 0.940 0.711 0.872
Sr 0.560 0.123 0.631
Sr 0.444 0.209 0.371
Sr 0.060 0.622 0.127
Sr 0.558 0.123 0.130
Sr 0.563 0.630 0.127
Hg 0.181 0.451 0.864
Hg 0.321 0.381 0.639
Hg 0.679 0.949 0.868
Hg 0.820 0.882 0.639
Hg 0.198 0.451 0.356
Hg 0.323 0.382 0.137
Hg 0.678 0.953 0.364
Hg 0.809 0.879 0.131
Pb 0.697 0.440 0.868
Pb 0.802 0.392 0.639
Pb 0.199 0.941 0.866
Pb 0.301 0.893 0.637
Pb 0.703 0.440 0.365
Pb 0.799 0.392 0.135
Pb 0.206 0.941 0.367
Pb 0.302 0.892 0.136
O 0.845 0.568 0.555
O 0.559 0.415 0.755
O 0.651 0.783 0.951
O 0.940 0.416 0.750
O 0.708 0.116 0.783
O 0.846 0.048 0.558
O 0.793 0.715 0.722
O 0.654 0.264 0.954
O 0.348 0.069 0.548
O 0.060 0.918 0.754
O 0.157 0.285 0.943
O 0.441 0.917 0.748
O 0.207 0.619 0.783
O 0.345 0.547 0.560
O 0.294 0.214 0.720
O 0.153 0.764 0.953
O 0.844 0.568 0.047
O 0.561 0.421 0.253
O 0.646 0.788 0.446
O 0.942 0.416 0.246
O 0.708 0.120 0.280
O 0.844 0.046 0.058
O 0.771 0.711 0.208
O 0.655 0.264 0.452
O 0.349 0.068 0.047
O 0.065 0.922 0.254
O 0.158 0.286 0.441
O 0.443 0.915 0.247
O 0.240 0.617 0.269
O 0.352 0.548 0.059
O 0.294 0.215 0.219
O 0.159 0.764 0.455
Ba has 6 O at 2.53–2.93 Å; Sr has 6 O at 2.41–2.74 Å; Hg has 2 O at 1.99–2.01 Å; Pb has 3 O at 2.11–2.28 Å.
By those neighbours, the Ba polyhedra share corners and edges with one another and form sheets; the Sr polyhedra share corners and edges with one another and form sheets; no two Hg share an anion; the Pb polyhedra share edges with one another and form isolated groups. All the bonds between cations and anions together form a three-dimensional network.

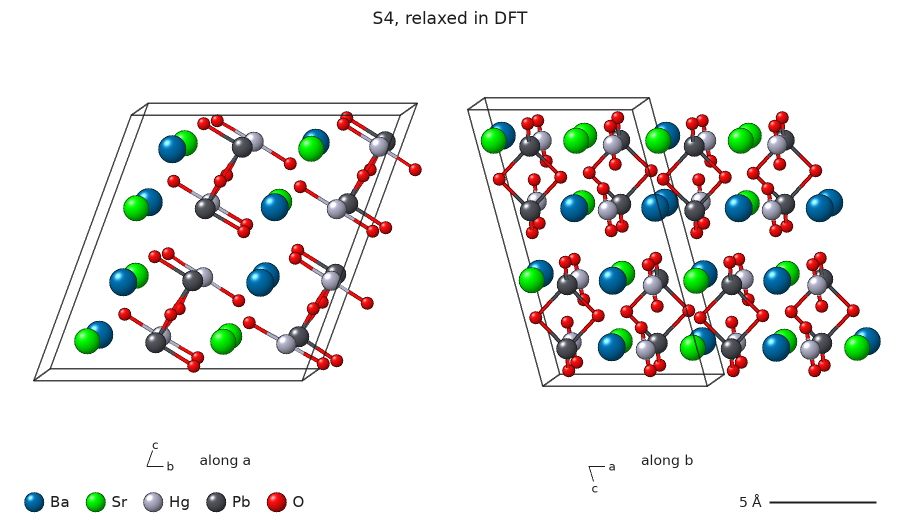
S4, relaxed in DFT, seen along a (left) and along b (right), with its conventional cell outlined. The bonds of Ba and Sr are left out.

Volume 19.77 Å³/atom. Energy +5.6 meV/atom above DFT's lowest, where the learned potential had +2.4 above its own lowest of these.
On the final k-mesh, 3×2×2, the largest force is 0.023 eV/Å.
The gap is 2.69 eV, and the smallest direct one 2.72 eV.
The valence top lies at k = (0.333, 0.500, 0.500) in the calculated cell's axes, and is, by the weights at the k-mesh's own edge, 69% O p, 14% Pb s and 12% Pb p. Its inverse masses along x, y and z are 0.10, 0.47 and 0.31 per electron mass.
The conduction bottom lies at k = (0.000, 0.000, 0.500) in the calculated cell's axes, and is, by the weights at the k-mesh's own edge, 45% Pb p, 20% O p, 15% Hg p and 5% O s. Its inverse masses along x, y and z are 0.01, 0.13 and 0.24 per electron mass.
The relaxation and the bands in r²SCAN+rVV10 took 17097 s on 16 CPU cores (Intel(R) Xeon(R) Processor).
In our DFT code, on that code's own k-mesh, r²SCAN without rVV10 gives a gap of 2.73 eV and the hybrid with 22.4% exact exchange 4.09 eV. That share is 1/ε∞, with ε∞ = 4.46 from r²SCAN's linear response for F1-1, since this one's own ε∞ wasn't calculated. Adding the shift gives 4.04 eV.
The density of states per eV and atom, smeared by 0.1 eV, against the energy in eV from the valence top. An orbital's share counts only what lies in the atoms' spheres. Energies with no states are left out. Columns: total, O p, Sr d, Ba d, Hg s, Hg d, Pb s.
-7.4: 0.02 0.00 0.00 0.00 0.00 0.00 0.01
-7.2: 0.29 0.04 0.00 0.00 0.00 0.02 0.14
-7.0: 0.29 0.04 0.00 0.00 0.00 0.02 0.13
-6.8: 0.36 0.06 0.00 0.00 0.00 0.17 0.05
-6.6: 0.96 0.17 0.00 0.00 0.00 0.50 0.09
-6.4: 1.41 0.12 0.00 0.00 0.00 0.90 0.12
-6.2: 1.56 0.09 0.00 0.00 0.00 1.20 0.04
-6.0: 0.69 0.01 0.00 0.00 0.00 0.58 0.01
-5.8: 1.38 0.01 0.00 0.00 0.00 1.16 0.04
-5.6: 0.52 0.01 0.00 0.00 0.00 0.43 0.02
-5.4: 0.01 0.00 0.00 0.00 0.00 0.01 0.00
-4.4: 0.02 0.00 0.00 0.00 0.00 0.00 0.00
-4.2: 0.12 0.03 0.00 0.00 0.02 0.01 0.00
-4.0: 0.28 0.06 0.00 0.00 0.06 0.02 0.00
-3.8: 0.25 0.06 0.00 0.00 0.05 0.02 0.00
-3.6: 0.18 0.05 0.00 0.00 0.03 0.02 0.00
-3.4: 0.18 0.05 0.00 0.00 0.03 0.02 0.00
-3.2: 0.16 0.04 0.00 0.00 0.03 0.02 0.00
-3.0: 0.13 0.05 0.00 0.00 0.01 0.01 0.00
-2.8: 0.38 0.19 0.00 0.00 0.00 0.00 0.00
-2.6: 0.72 0.37 0.01 0.00 0.01 0.01 0.00
-2.4: 0.78 0.43 0.01 0.00 0.01 0.01 0.00
-2.2: 0.99 0.54 0.01 0.01 0.02 0.02 0.00
-2.0: 1.05 0.57 0.01 0.01 0.02 0.02 0.00
-1.8: 1.03 0.59 0.02 0.01 0.01 0.02 0.00
-1.6: 1.12 0.67 0.02 0.01 0.00 0.02 0.01
-1.4: 1.10 0.67 0.02 0.01 0.00 0.02 0.01
-1.2: 1.05 0.64 0.02 0.01 0.00 0.03 0.01
-1.0: 1.23 0.76 0.02 0.01 0.00 0.06 0.01
-0.8: 1.49 0.95 0.01 0.01 0.00 0.07 0.01
-0.6: 1.47 0.94 0.01 0.00 0.00 0.07 0.01
-0.4: 0.62 0.39 0.00 0.00 0.00 0.03 0.01
-0.2: 0.33 0.18 0.00 0.00 0.00 0.00 0.03
0.0: 0.31 0.17 0.00 0.00 0.00 0.00 0.03
0.2: 0.01 0.01 0.00 0.00 0.00 0.00 0.00
2.6: 0.05 0.01 0.00 0.00 0.00 0.00 0.00
2.8: 0.28 0.04 0.00 0.00 0.00 0.01 0.00
3.0: 0.24 0.04 0.00 0.00 0.00 0.02 0.00
3.2: 0.11 0.02 0.00 0.00 0.00 0.01 0.00
3.4: 0.17 0.04 0.00 0.00 0.01 0.02 0.00
3.6: 0.27 0.06 0.00 0.00 0.01 0.02 0.00
3.8: 0.36 0.08 0.01 0.01 0.02 0.02 0.00
4.0: 0.29 0.06 0.00 0.01 0.01 0.01 0.00
4.2: 0.44 0.08 0.01 0.01 0.02 0.02 0.01
4.4: 0.34 0.06 0.01 0.01 0.01 0.01 0.01
4.6: 0.32 0.05 0.01 0.02 0.01 0.01 0.01
4.8: 0.39 0.05 0.01 0.03 0.01 0.00 0.01
5.0: 0.40 0.05 0.02 0.04 0.01 0.00 0.01
5.2: 0.59 0.08 0.03 0.05 0.01 0.01 0.02
5.4: 0.59 0.08 0.04 0.04 0.01 0.01 0.02
5.6: 0.57 0.08 0.04 0.04 0.01 0.01 0.03
5.8: 0.40 0.05 0.03 0.03 0.01 0.00 0.02
6.0: 0.34 0.04 0.02 0.02 0.00 0.00 0.01
6.2: 0.43 0.05 0.03 0.03 0.01 0.00 0.01
6.4: 0.42 0.04 0.04 0.03 0.01 0.00 0.01
6.6: 0.43 0.04 0.04 0.03 0.01 0.00 0.01
6.8: 0.46 0.04 0.06 0.04 0.01 0.00 0.00
7.0: 0.53 0.04 0.08 0.04 0.01 0.00 0.00
7.2: 0.56 0.05 0.10 0.04 0.01 0.00 0.00
7.4: 0.54 0.04 0.09 0.05 0.01 0.00 0.00
7.6: 0.58 0.05 0.09 0.06 0.01 0.00 0.00

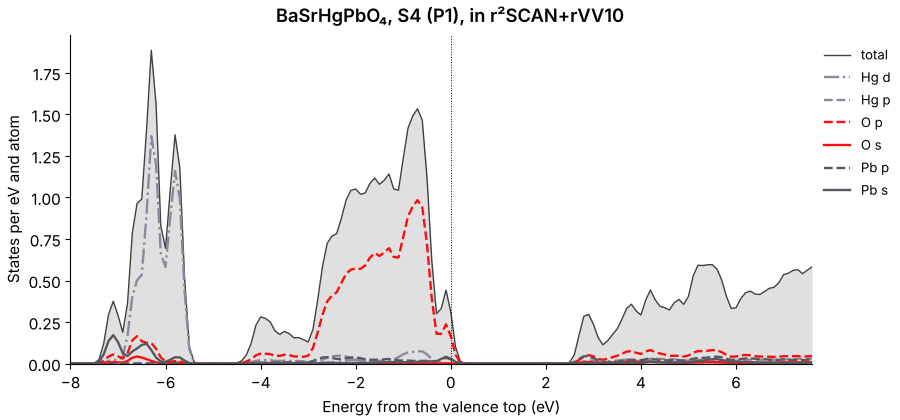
Density of states of S4, smeared by 0.1 eV. The gap on the k-mesh is 2.69 eV. The valence top has most weight on O p, and the conduction bottom on Pb p. No bands along a path were calculated for this cell of 64 atoms.

S40, an ordered state, has 48 atoms in the cell that was calculated.
Its relaxation, from the learned potential's structure, with the volume in Å³/atom, the pressure in GPa, the largest force in eV/Å and the energy in meV/atom above the last step's:
19.678 +0.92 0.460 +1.15
20.045 +0.26 0.464 +1.76
19.746 -0.03 0.038 0.00
Relaxed:
P1; a 7.452, b 11.905, c 12.192, α 64.7, β 81.6, γ 76.1
Ba 0.829 0.520 0.755
Ba 0.503 0.817 0.578
Ba 0.162 0.849 0.088
Ba 0.842 0.149 0.914
Ba 0.650 0.346 0.584
Ba 0.495 0.185 0.420
Sr 0.163 0.489 0.243
Sr 0.995 0.680 0.922
Sr 0.008 0.322 0.082
Sr 0.325 0.017 0.252
Sr 0.332 0.657 0.411
Sr 0.677 0.982 0.750
Hg 0.677 0.490 0.239
Hg 0.313 0.520 0.753
Hg 0.015 0.821 0.580
Hg 0.649 0.848 0.088
Hg 0.352 0.147 0.920
Hg 0.990 0.182 0.417
Pb 0.534 0.313 0.087
Pb 0.466 0.686 0.917
Pb 0.865 0.638 0.415
Pb 0.799 0.023 0.247
Pb 0.203 0.977 0.755
Pb 0.137 0.357 0.581
O 0.851 0.884 0.956
O 0.585 0.112 0.103
O 0.893 0.520 0.121
O 0.115 0.481 0.884
O 0.148 0.114 0.050
O 0.416 0.886 0.900
O 0.757 0.351 0.956
O 0.246 0.645 0.049
O 0.188 0.231 0.284
O 0.939 0.438 0.430
O 0.214 0.856 0.448
O 0.446 0.817 0.217
O 0.463 0.453 0.361
O 0.750 0.223 0.230
O 0.087 0.680 0.286
O 0.574 0.986 0.377
O 0.510 0.563 0.619
O 0.254 0.776 0.772
O 0.555 0.177 0.792
O 0.793 0.134 0.549
O 0.818 0.778 0.714
O 0.076 0.559 0.560
O 0.423 0.017 0.624
O 0.913 0.319 0.711
Ba has 6 O at 2.49–2.96 Å; Sr has 6 O at 2.41–2.85 Å; Hg has 2 O at 1.99–2.02 Å; Pb has 3 O at 2.10–2.28 Å.
By those neighbours, the Ba polyhedra share corners and edges with one another and form chains; the Sr polyhedra share corners and edges with one another and form chains; no two Hg share an anion; the Pb polyhedra share edges with one another and form isolated groups. All the bonds between cations and anions together form a three-dimensional network.

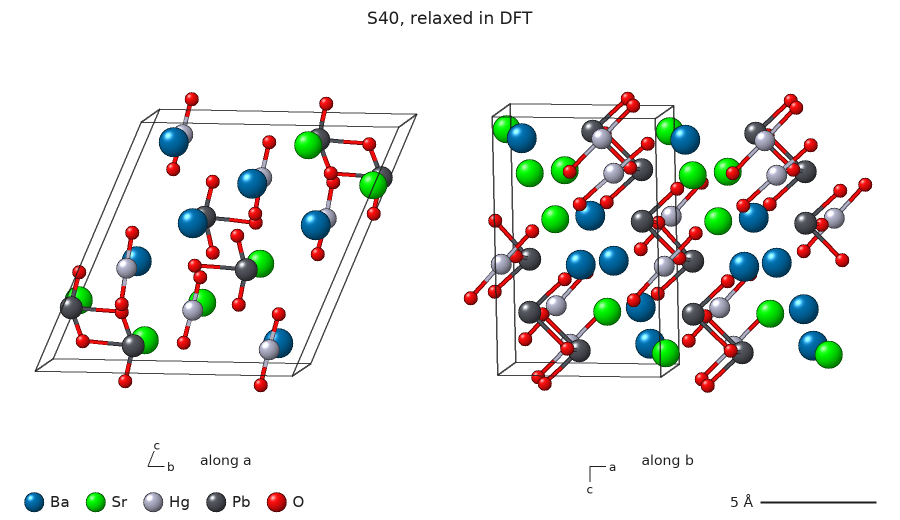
S40, relaxed in DFT, seen along a (left) and along b (right), with its conventional cell outlined. The bonds of Ba and Sr are left out.

Volume 19.75 Å³/atom. Energy +8.1 meV/atom above DFT's lowest, where the learned potential had +5.0 above its own lowest of these.
On the final k-mesh, 3×2×2, the largest force is 0.042 eV/Å.
The gap is 2.73 eV, and the smallest direct one 2.76 eV.
The valence top lies at k = (0.333, 0.500, 0.500) in the calculated cell's axes, and is, by the weights at the k-mesh's own edge, 71% O p, 12% Pb s and 10% Pb p. Its inverse masses along x, y and z are 0.27, 0.24 and 0.09 per electron mass.
The conduction bottom lies at k = (0.000, 0.000, 0.000) in the calculated cell's axes, and is, by the weights at the k-mesh's own edge, 43% Pb p, 21% O p, 15% Hg p, 5% O s and 3% Hg d. Its inverse masses along x, y and z are 0.14, 0.64 and -0.33 per electron mass.
The relaxation and the bands in r²SCAN+rVV10 took 10746 s on 16 CPU cores (Intel(R) Xeon(R) Processor @ 2.80GHz).
In our DFT code, on that code's own k-mesh, r²SCAN without rVV10 gives a gap of 2.78 eV and the hybrid with 22.4% exact exchange 4.15 eV. That share is 1/ε∞, with ε∞ = 4.46 from r²SCAN's linear response for F1-1, since this one's own ε∞ wasn't calculated. Adding the shift gives 4.11 eV.
The density of states per eV and atom, smeared by 0.1 eV, against the energy in eV from the valence top. An orbital's share counts only what lies in the atoms' spheres. Energies with no states are left out. Columns: total, O p, Sr d, Ba d, Hg s, Hg d, Pb s.
-7.2: 0.14 0.02 0.00 0.00 0.00 0.01 0.07
-7.0: 0.37 0.05 0.00 0.00 0.00 0.02 0.17
-6.8: 0.26 0.04 0.00 0.00 0.00 0.09 0.06
-6.6: 0.89 0.16 0.00 0.00 0.00 0.46 0.08
-6.4: 1.04 0.13 0.00 0.00 0.00 0.58 0.12
-6.2: 1.81 0.11 0.00 0.00 0.00 1.35 0.06
-6.0: 0.76 0.03 0.00 0.00 0.00 0.62 0.01
-5.8: 1.23 0.01 0.00 0.00 0.00 1.05 0.03
-5.6: 0.93 0.01 0.00 0.00 0.00 0.78 0.03
-5.4: 0.05 0.00 0.00 0.00 0.00 0.04 0.00
-4.2: 0.06 0.01 0.00 0.00 0.01 0.00 0.00
-4.0: 0.24 0.05 0.00 0.00 0.05 0.02 0.00
-3.8: 0.28 0.06 0.00 0.00 0.06 0.02 0.00
-3.6: 0.18 0.04 0.00 0.00 0.03 0.02 0.00
-3.4: 0.25 0.07 0.00 0.00 0.04 0.02 0.00
-3.2: 0.12 0.03 0.00 0.00 0.02 0.01 0.00
-3.0: 0.11 0.04 0.00 0.00 0.02 0.01 0.00
-2.8: 0.26 0.12 0.00 0.00 0.01 0.00 0.00
-2.6: 0.67 0.34 0.01 0.00 0.01 0.01 0.00
-2.4: 0.80 0.43 0.01 0.00 0.01 0.01 0.00
-2.2: 0.91 0.50 0.01 0.00 0.01 0.01 0.00
-2.0: 0.96 0.53 0.01 0.00 0.02 0.02 0.00
-1.8: 1.10 0.63 0.02 0.01 0.01 0.02 0.00
-1.6: 1.11 0.66 0.02 0.01 0.01 0.01 0.00
-1.4: 1.16 0.70 0.02 0.01 0.01 0.02 0.01
-1.2: 1.00 0.61 0.02 0.01 0.00 0.02 0.01
-1.0: 1.15 0.70 0.02 0.01 0.00 0.04 0.01
-0.8: 1.36 0.86 0.02 0.01 0.00 0.06 0.01
-0.6: 1.54 0.99 0.01 0.01 0.00 0.08 0.01
-0.4: 1.00 0.64 0.01 0.00 0.00 0.05 0.01
-0.2: 0.34 0.19 0.00 0.00 0.00 0.01 0.02
0.0: 0.37 0.20 0.00 0.00 0.00 0.00 0.04
0.2: 0.02 0.01 0.00 0.00 0.00 0.00 0.00
2.6: 0.02 0.00 0.00 0.00 0.00 0.00 0.00
2.8: 0.23 0.04 0.00 0.00 0.00 0.01 0.00
3.0: 0.27 0.05 0.00 0.00 0.00 0.02 0.00
3.2: 0.13 0.03 0.00 0.00 0.00 0.01 0.00
3.4: 0.18 0.04 0.00 0.00 0.01 0.02 0.00
3.6: 0.22 0.05 0.00 0.00 0.01 0.02 0.00
3.8: 0.33 0.07 0.01 0.00 0.02 0.02 0.00
4.0: 0.28 0.06 0.01 0.01 0.01 0.01 0.00
4.2: 0.42 0.08 0.01 0.01 0.02 0.02 0.01
4.4: 0.34 0.06 0.01 0.01 0.02 0.01 0.01
4.6: 0.29 0.05 0.01 0.01 0.01 0.01 0.00
4.8: 0.42 0.06 0.01 0.02 0.01 0.01 0.01
5.0: 0.45 0.05 0.02 0.04 0.01 0.01 0.01
5.2: 0.51 0.06 0.03 0.04 0.01 0.01 0.01
5.4: 0.55 0.07 0.03 0.04 0.01 0.01 0.02
5.6: 0.48 0.07 0.04 0.03 0.01 0.01 0.02
5.8: 0.46 0.06 0.03 0.03 0.01 0.01 0.02
6.0: 0.47 0.06 0.03 0.03 0.01 0.00 0.02
6.2: 0.43 0.05 0.04 0.03 0.01 0.00 0.01
6.4: 0.41 0.04 0.04 0.03 0.01 0.00 0.01
6.6: 0.42 0.04 0.05 0.03 0.01 0.00 0.00
6.8: 0.47 0.04 0.06 0.04 0.01 0.00 0.01
7.0: 0.50 0.04 0.08 0.04 0.01 0.00 0.00
7.2: 0.57 0.05 0.09 0.05 0.01 0.00 0.00
7.4: 0.56 0.04 0.09 0.05 0.01 0.00 0.00
7.6: 0.53 0.04 0.09 0.05 0.00 0.00 0.00
7.8: 0.58 0.04 0.10 0.06 0.00 0.00 0.00

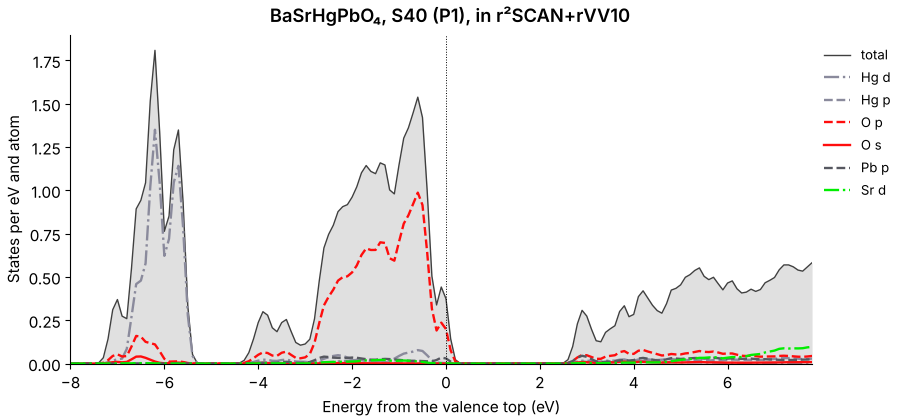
Density of states of S40, smeared by 0.1 eV. The gap on the k-mesh is 2.73 eV. The valence top has most weight on O p, and the conduction bottom on Pb p. No bands along a path were calculated for this cell of 48 atoms.

S409, an ordered state, has 16 atoms in the cell that was calculated.
Relaxed:
Pm; a 6.235, b 3.758, c 13.121, α 90.0, β 93.9, γ 90.0
Ba 1a 0.312 0.000 0.322
Ba 1a 0.810 0.000 0.811
Sr 1b 0.301 0.500 0.059
Sr 1a 0.986 0.000 0.554
Hg 1a 0.806 0.000 0.068
Hg 1b 0.497 0.500 0.561
Pb 1b 0.811 0.500 0.303
Pb 1b 0.310 0.500 0.801
O 1a 0.728 0.000 0.398
O 1a 0.096 0.000 0.141
O 1b 0.497 0.500 0.229
O 1b 0.214 0.500 0.479
O 1b 0.043 0.500 0.897
O 1b 0.780 0.500 0.641
O 1a 0.180 0.000 0.720
O 1a 0.527 0.000 0.985
Ba has 6 O at 2.56–2.97 Å; Sr has 6 O at 2.42–2.59 Å; Hg has 2 O at 1.99–2.00 Å; Pb has 3 O at 2.13–2.33 Å.
By those neighbours, the Ba polyhedra share edges with one another and form chains; the Sr polyhedra share edges with one another and form chains; no two Hg share an anion; the Pb polyhedra share corners with one another and form chains. All the bonds between cations and anions together form a three-dimensional network.
Volume 19.17 Å³/atom. Energy +24.0 meV/atom above DFT's lowest, where the learned potential had +25.7 above its own lowest of these.
On the final k-mesh, 6×4×2, the largest force is 0.007 eV/Å.
The gap is 2.51 eV, and the smallest direct one 2.73 eV.
The valence top lies at Z, and is, by the weights at the k-mesh's own edge, 71% O p, 13% Pb s, 7% Pb p and 4% Hg d. Its inverse masses along x, y and z are 0.68, 0.61 and 0.35 per electron mass.
The conduction bottom lies at Γ, and is, by the weights at the k-mesh's own edge, 35% O p, 23% Pb p, 17% Hg d, 8% O s and 5% Hg s. Its inverse masses along x, y and z are 0.84, 1.30 and 1.13 per electron mass.
The relaxation and the bands in r²SCAN+rVV10 took 1383 s on 16 CPU cores (AMD EPYC).
In our DFT code, on that code's own k-mesh, r²SCAN without rVV10 gives a gap of 2.55 eV and the hybrid with 22.4% exact exchange 4.05 eV. That share is 1/ε∞, with ε∞ = 4.46 from r²SCAN's linear response for F1-1, since this one's own ε∞ wasn't calculated. Adding the shift gives 4.02 eV.

S51, an ordered state, has 64 atoms in the cell that was calculated.
Relaxed:
P1; a 7.719, b 7.754, c 22.269, α 80.3, β 82.6, γ 75.3
Ba 0.840 0.675 0.207
Ba 0.657 0.809 0.055
Ba 0.170 0.804 0.304
Ba 0.670 0.304 0.050
Ba 0.662 0.815 0.548
Ba 0.169 0.809 0.791
Ba 0.341 0.183 0.948
Ba 0.155 0.319 0.797
Sr 0.329 0.684 0.460
Sr 0.330 0.188 0.458
Sr 0.165 0.305 0.304
Sr 0.829 0.184 0.214
Sr 0.832 0.691 0.698
Sr 0.328 0.688 0.956
Sr 0.824 0.193 0.703
Sr 0.669 0.311 0.543
Hg 0.585 0.426 0.335
Hg 0.918 0.066 0.428
Hg 0.084 0.944 0.079
Hg 0.422 0.537 0.186
Hg 0.583 0.455 0.821
Hg 0.922 0.043 0.927
Hg 0.077 0.950 0.575
Hg 0.416 0.548 0.670
Pb 0.582 0.933 0.326
Pb 0.912 0.554 0.430
Pb 0.087 0.435 0.069
Pb 0.407 0.069 0.186
Pb 0.584 0.933 0.812
Pb 0.905 0.572 0.930
Pb 0.083 0.443 0.571
Pb 0.406 0.079 0.674
O 0.999 0.317 0.995
O 0.175 0.576 0.228
O 0.496 0.188 0.260
O 0.324 0.899 0.032
O 0.647 0.598 0.475
O 0.840 0.991 0.125
O 0.845 0.897 0.281
O 0.672 0.492 0.144
O 0.498 0.814 0.251
O 0.664 0.106 0.466
O 0.005 0.687 0.499
O 0.833 0.388 0.293
O 0.144 0.112 0.231
O 0.331 0.467 0.375
O 0.348 0.398 0.023
O 0.175 0.028 0.391
O 0.999 0.309 0.500
O 0.163 0.593 0.708
O 0.499 0.191 0.749
O 0.324 0.904 0.532
O 0.643 0.612 0.976
O 0.826 0.998 0.616
O 0.845 0.896 0.767
O 0.672 0.498 0.632
O 0.505 0.818 0.735
O 0.675 0.083 0.970
O 0.001 0.690 0.003
O 0.823 0.417 0.774
O 0.142 0.116 0.719
O 0.339 0.498 0.866
O 0.350 0.394 0.528
O 0.171 0.998 0.885
Ba has 6 O at 2.51–2.96 Å; Sr has 6 O at 2.42–2.89 Å; Hg has 2 O at 1.98–2.02 Å; Pb has 3 O at 2.10–2.28 Å.
By those neighbours, the Ba polyhedra share corners and edges with one another and form isolated groups and sheets; the Sr polyhedra share corners and edges with one another and form isolated groups and sheets; no two Hg share an anion; the Pb polyhedra share edges with one another and form isolated groups. All the bonds between cations and anions together form a three-dimensional network.
Volume 19.77 Å³/atom. Energy +8.6 meV/atom above DFT's lowest, where the learned potential had +5.4 above its own lowest of these.
On the final k-mesh, 3×3×1, the largest force is 0.024 eV/Å.
The gap is 2.69 eV, and the smallest direct one 2.72 eV.
The valence top lies at k = (0.000, 0.333, 0.000) in the calculated cell's axes, and is, by the weights at the k-mesh's own edge, 71% O p, 12% Pb s and 11% Pb p. Its inverse masses along x, y and z are 0.25, 0.06 and 0.07 per electron mass.
The conduction bottom lies at k = (0.000, 0.000, 0.000) in the calculated cell's axes, and is, by the weights at the k-mesh's own edge, 45% Pb p, 19% O p, 16% Hg p and 5% O s. Its inverse masses along x, y and z are -0.29, 0.43 and 0.29 per electron mass.
The relaxation and the bands in r²SCAN+rVV10 took 19882 s on 16 CPU cores (Intel(R) Xeon(R) Processor).
In our DFT code, on that code's own k-mesh, r²SCAN without rVV10 gives a gap of 2.74 eV and the hybrid with 22.4% exact exchange 4.11 eV. That share is 1/ε∞, with ε∞ = 4.46 from r²SCAN's linear response for F1-1, since this one's own ε∞ wasn't calculated. Adding the shift gives 4.06 eV.

S6, an ordered state, has 64 atoms in the cell that was calculated.
Its relaxation, from the learned potential's structure, with the volume in Å³/atom, the pressure in GPa, the largest force in eV/Å and the energy in meV/atom above the last step's:
19.704 +0.93 0.456 +1.13
19.998 +0.38 0.454 +1.50
19.772 -0.02 0.026 0.00
Relaxed:
P1; a 7.162, b 13.398, c 14.858, α 114.9, β 99.6, γ 92.2
Ba 0.473 0.236 0.457
Ba 0.020 0.265 0.543
Ba 0.974 0.734 0.456
Ba 0.523 0.764 0.544
Ba 0.472 0.236 0.956
Ba 0.022 0.262 0.040
Ba 0.977 0.734 0.955
Ba 0.226 0.987 0.194
Sr 0.728 0.492 0.700
Sr 0.765 0.005 0.298
Sr 0.231 0.992 0.699
Sr 0.267 0.507 0.299
Sr 0.733 0.491 0.198
Sr 0.766 0.007 0.799
Sr 0.522 0.759 0.044
Sr 0.266 0.509 0.801
Hg 0.706 0.483 0.448
Hg 0.771 0.009 0.045
Hg 0.216 0.976 0.941
Hg 0.290 0.516 0.552
Hg 0.704 0.486 0.949
Hg 0.788 0.016 0.551
Hg 0.204 0.984 0.451
Hg 0.294 0.518 0.052
Pb 0.473 0.240 0.214
Pb 0.035 0.262 0.284
Pb 0.961 0.733 0.709
Pb 0.532 0.764 0.790
Pb 0.464 0.236 0.711
Pb 0.032 0.264 0.788
Pb 0.969 0.736 0.211
Pb 0.537 0.759 0.283
O 0.339 0.345 0.345
O 0.723 0.110 0.479
O 0.168 0.160 0.151
O 0.768 0.389 0.520
O 0.968 0.374 0.221
O 0.135 0.083 0.383
O 0.538 0.128 0.279
O 0.356 0.420 0.623
O 0.840 0.844 0.843
O 0.227 0.611 0.480
O 0.655 0.653 0.655
O 0.270 0.886 0.518
O 0.467 0.874 0.723
O 0.640 0.579 0.377
O 0.026 0.623 0.775
O 0.857 0.919 0.622
O 0.338 0.345 0.844
O 0.722 0.111 0.980
O 0.158 0.155 0.655
O 0.769 0.387 0.016
O 0.965 0.375 0.723
O 0.140 0.078 0.877
O 0.529 0.125 0.777
O 0.358 0.420 0.121
O 0.840 0.843 0.343
O 0.238 0.617 0.984
O 0.665 0.654 0.149
O 0.290 0.876 0.005
O 0.478 0.868 0.216
O 0.638 0.588 0.884
O 0.029 0.624 0.276
O 0.827 0.906 0.109
Ba has 6 O at 2.52–2.94 Å; Sr has 6 O at 2.43–2.80 Å; Hg has 2 O at 1.99–2.01 Å; Pb has 3 O at 2.11–2.28 Å.
By those neighbours, the Ba polyhedra share corners and edges with one another and form chains; the Sr polyhedra share corners and edges with one another and form chains; no two Hg share an anion; the Pb polyhedra share edges with one another and form isolated groups. All the bonds between cations and anions together form a three-dimensional network.

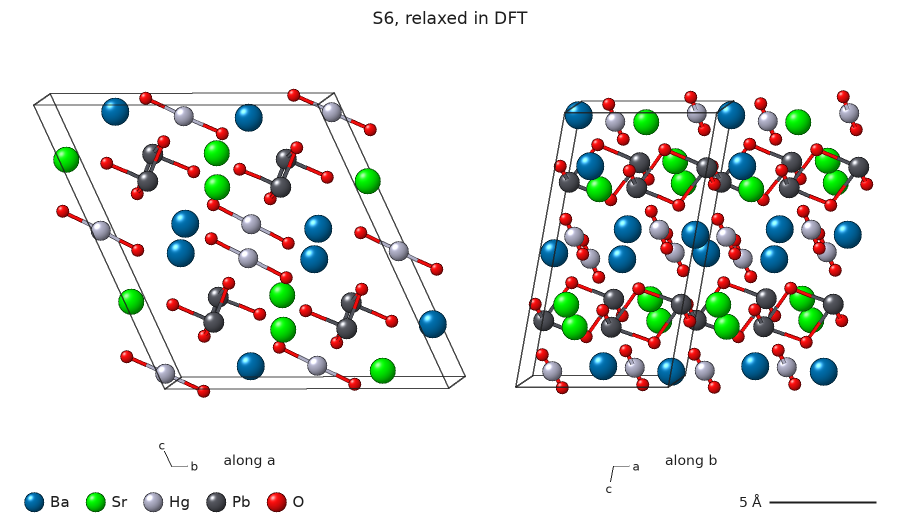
S6, relaxed in DFT, seen along a (left) and along b (right), with its conventional cell outlined. The bonds of Ba and Sr are left out.

Volume 19.77 Å³/atom. Energy +5.9 meV/atom above DFT's lowest, where the learned potential had +2.6 above its own lowest of these.
On the final k-mesh, 4×2×2, the largest force is 0.026 eV/Å.
The gap is 2.67 eV, and the smallest direct one 2.69 eV.
The valence top lies at k = (0.000, 0.000, 0.000) in the calculated cell's axes, and is, by the weights at the k-mesh's own edge, 69% O p, 14% Pb s and 12% Pb p. Its inverse masses along x, y and z are 0.42, 0.34 and 0.25 per electron mass.
The conduction bottom lies at k = (0.000, 0.500, 0.000) in the calculated cell's axes, and is, by the weights at the k-mesh's own edge, 31% O p, 27% Pb p, 14% Hg d, 8% Hg p and 6% O s. Its inverse masses along x, y and z are -0.51, 0.13 and -0.38 per electron mass.
The relaxation and the bands in r²SCAN+rVV10 took 20941 s on 16 CPU cores (Intel(R) Xeon(R) Processor).
In our DFT code, on that code's own k-mesh, r²SCAN without rVV10 gives a gap of 2.72 eV and the hybrid with 22.4% exact exchange 4.09 eV. That share is 1/ε∞, with ε∞ = 4.46 from r²SCAN's linear response for F1-1, since this one's own ε∞ wasn't calculated. Adding the shift gives 4.05 eV.
The density of states per eV and atom, smeared by 0.1 eV, against the energy in eV from the valence top. An orbital's share counts only what lies in the atoms' spheres. Energies with no states are left out. Columns: total, O p, Sr d, Ba d, Hg s, Hg d, Pb s.
-7.4: 0.04 0.01 0.00 0.00 0.00 0.00 0.02
-7.2: 0.33 0.05 0.00 0.00 0.00 0.02 0.15
-7.0: 0.25 0.04 0.00 0.00 0.00 0.02 0.11
-6.8: 0.47 0.08 0.00 0.00 0.00 0.23 0.05
-6.6: 0.95 0.16 0.00 0.00 0.00 0.50 0.10
-6.4: 1.57 0.13 0.00 0.00 0.00 1.05 0.11
-6.2: 1.34 0.07 0.00 0.00 0.00 1.04 0.03
-6.0: 0.79 0.01 0.00 0.00 0.00 0.67 0.01
-5.8: 1.37 0.01 0.00 0.00 0.00 1.15 0.04
-5.6: 0.38 0.00 0.00 0.00 0.00 0.32 0.01
-4.4: 0.02 0.00 0.00 0.00 0.00 0.00 0.00
-4.2: 0.15 0.03 0.00 0.00 0.03 0.01 0.00
-4.0: 0.29 0.06 0.00 0.00 0.06 0.02 0.00
-3.8: 0.21 0.05 0.00 0.00 0.04 0.02 0.00
-3.6: 0.21 0.05 0.00 0.00 0.03 0.02 0.00
-3.4: 0.20 0.06 0.00 0.00 0.03 0.02 0.00
-3.2: 0.12 0.03 0.00 0.00 0.02 0.01 0.00
-3.0: 0.14 0.05 0.00 0.00 0.01 0.01 0.00
-2.8: 0.44 0.22 0.00 0.00 0.00 0.00 0.00
-2.6: 0.73 0.39 0.01 0.00 0.01 0.01 0.00
-2.4: 0.85 0.46 0.01 0.00 0.01 0.01 0.00
-2.2: 0.95 0.52 0.01 0.00 0.01 0.02 0.00
-2.0: 1.06 0.58 0.01 0.01 0.02 0.02 0.00
-1.8: 1.04 0.60 0.02 0.01 0.01 0.02 0.00
-1.6: 1.09 0.65 0.02 0.01 0.00 0.01 0.01
-1.4: 1.15 0.70 0.02 0.01 0.00 0.02 0.01
-1.2: 1.03 0.63 0.02 0.01 0.00 0.03 0.01
-1.0: 1.28 0.79 0.02 0.01 0.00 0.06 0.01
-0.8: 1.51 0.96 0.01 0.01 0.00 0.07 0.01
-0.6: 1.39 0.90 0.01 0.00 0.00 0.07 0.01
-0.4: 0.51 0.32 0.00 0.00 0.00 0.02 0.01
-0.2: 0.37 0.20 0.00 0.00 0.00 0.00 0.03
0.0: 0.26 0.14 0.00 0.00 0.00 0.00 0.02
0.2: 0.01 0.00 0.00 0.00 0.00 0.00 0.00
2.6: 0.08 0.01 0.00 0.00 0.00 0.00 0.00
2.8: 0.30 0.05 0.00 0.00 0.00 0.01 0.00
3.0: 0.22 0.04 0.00 0.00 0.00 0.02 0.00
3.2: 0.11 0.02 0.00 0.00 0.00 0.01 0.00
3.4: 0.19 0.04 0.00 0.00 0.01 0.02 0.00
3.6: 0.31 0.07 0.00 0.00 0.02 0.02 0.00
3.8: 0.32 0.07 0.00 0.01 0.02 0.02 0.00
4.0: 0.33 0.07 0.00 0.01 0.01 0.02 0.01
4.2: 0.38 0.07 0.01 0.01 0.02 0.01 0.01
4.4: 0.36 0.06 0.01 0.01 0.02 0.01 0.01
4.6: 0.31 0.04 0.01 0.02 0.01 0.01 0.01
4.8: 0.40 0.05 0.01 0.03 0.01 0.00 0.01
5.0: 0.50 0.06 0.02 0.04 0.01 0.01 0.01
5.2: 0.55 0.07 0.03 0.04 0.01 0.01 0.02
5.4: 0.59 0.08 0.04 0.04 0.01 0.01 0.02
5.6: 0.52 0.07 0.03 0.03 0.01 0.01 0.02
5.8: 0.41 0.05 0.03 0.03 0.01 0.00 0.02
6.0: 0.39 0.05 0.03 0.03 0.01 0.00 0.01
6.2: 0.40 0.05 0.03 0.03 0.01 0.00 0.01
6.4: 0.39 0.04 0.04 0.03 0.01 0.00 0.01
6.6: 0.43 0.04 0.05 0.03 0.01 0.00 0.00
6.8: 0.49 0.04 0.07 0.04 0.01 0.00 0.00
7.0: 0.54 0.04 0.09 0.04 0.01 0.00 0.00
7.2: 0.54 0.04 0.08 0.04 0.01 0.00 0.00
7.4: 0.60 0.05 0.09 0.05 0.01 0.00 0.00
7.6: 0.64 0.05 0.10 0.06 0.01 0.00 0.00

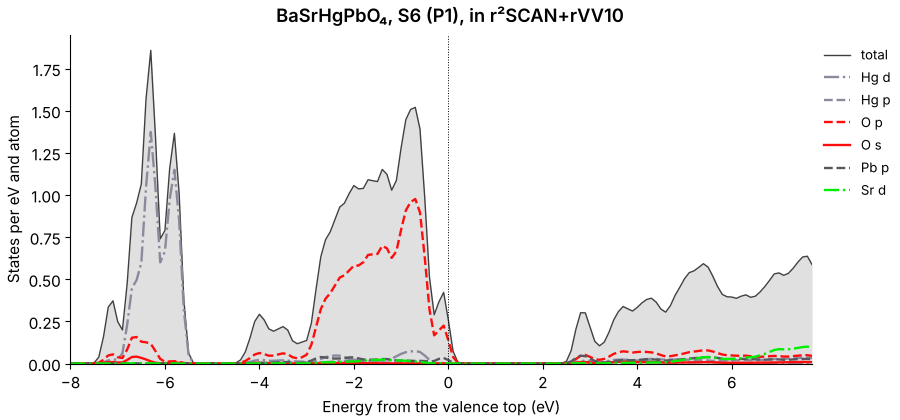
Density of states of S6, smeared by 0.1 eV. The gap on the k-mesh is 2.67 eV. The valence top has most weight on O p, and the conduction bottom on O p. No bands along a path were calculated for this cell of 64 atoms.

S60, an ordered state, has 48 atoms in the cell that was calculated.
Relaxed:
P1; a 7.182, b 7.435, c 18.119, α 84.8, β 85.2, γ 80.7
Ba 0.895 0.246 0.160
Ba 0.437 0.087 0.177
Ba 0.059 0.919 0.329
Ba 0.271 0.410 0.006
Ba 0.102 0.758 0.837
Ba 0.937 0.078 0.672
Sr 0.233 0.583 0.495
Sr 0.764 0.415 0.508
Sr 0.405 0.263 0.658
Sr 0.592 0.732 0.344
Sr 0.566 0.922 0.823
Sr 0.736 0.601 0.991
Hg 0.050 0.414 0.331
Hg 0.289 0.915 0.006
Hg 0.403 0.751 0.655
Hg 0.600 0.244 0.350
Hg 0.724 0.091 0.986
Hg 0.938 0.585 0.671
Pb 0.882 0.736 0.159
Pb 0.449 0.597 0.176
Pb 0.221 0.061 0.496
Pb 0.775 0.936 0.506
Pb 0.544 0.400 0.824
Pb 0.105 0.268 0.838
O 0.183 0.100 0.078
O 0.723 0.541 0.233
O 0.149 0.232 0.258
O 0.608 0.792 0.102
O 0.634 0.291 0.053
O 0.353 0.800 0.250
O 0.695 0.043 0.283
O 0.978 0.533 0.084
O 0.513 0.445 0.416
O 0.052 0.858 0.561
O 0.484 0.552 0.587
O 0.945 0.140 0.441
O 0.949 0.601 0.404
O 0.675 0.143 0.580
O 0.044 0.398 0.599
O 0.322 0.855 0.422
O 0.835 0.770 0.743
O 0.382 0.193 0.891
O 0.807 0.892 0.919
O 0.271 0.460 0.766
O 0.312 0.949 0.724
O 0.007 0.473 0.912
O 0.395 0.726 0.934
O 0.645 0.196 0.751
Ba has 6 O at 2.51–2.99 Å; Sr has 6 O at 2.41–2.88 Å; Hg has 2 O at 1.99–2.02 Å; Pb has 3 O at 2.11–2.28 Å.
By those neighbours, the Ba polyhedra share corners and edges with one another and form chains; the Sr polyhedra share corners and edges with one another and form chains; no two Hg share an anion; the Pb polyhedra share edges with one another and form isolated groups. All the bonds between cations and anions together form a three-dimensional network.
Volume 19.76 Å³/atom. Energy +8.8 meV/atom above DFT's lowest, where the learned potential had +5.5 above its own lowest of these.
On the final k-mesh, 4×3×2, the largest force is 0.028 eV/Å.
The gap is 2.72 eV, and the smallest direct one 2.78 eV.
The valence top lies at k = (0.000, 0.333, 0.000) in the calculated cell's axes, and is, by the weights at the k-mesh's own edge, 68% O p, 14% Pb s and 12% Pb p. Its inverse masses along x, y and z are 0.18, 0.42 and 0.04 per electron mass.
The conduction bottom lies at k = (0.000, 0.000, 0.500) in the calculated cell's axes, and is, by the weights at the k-mesh's own edge, 34% Pb p, 27% O p, 12% Hg p, 9% Hg d and 6% O s. Its inverse masses along x, y and z are -0.97, 0.48 and -0.04 per electron mass.
The relaxation and the bands in r²SCAN+rVV10 took 5689 s on 16 CPU cores (AMD EPYC).
In our DFT code, on that code's own k-mesh, r²SCAN without rVV10 gives a gap of 2.77 eV and the hybrid with 22.4% exact exchange 4.12 eV. That share is 1/ε∞, with ε∞ = 4.46 from r²SCAN's linear response for F1-1, since this one's own ε∞ wasn't calculated. Adding the shift gives 4.06 eV.
